# The electronic structure of Zn3Ag2As2O9, state by state

The nominal charges in Zn3Ag2As2O9 are Zn +2, Ag +1, As +5 and O -2. A search with a learned interatomic potential found its low states, of which a few were chosen to stand for the rest. The states were relaxed in DFT (VASP 6.6.1, r²SCAN+rVV10, PAW, a cutoff of 600 eV, no spin-orbit coupling and no U), keeping their symmetry. They were picked by the potential's energies, as the lowest states of the close polymorphs and of some unlike ones, with samples of the orderings, so some low states are left out. The relaxations used a coarser k-mesh than the final energies and bands. A structure is given by its space group, its conventional cell in Å and degrees, and one atom of each site, with its Wyckoff position and fractional coordinates. Wave vectors and meshes refer to the primitive cell that was calculated, which isn't always the one printed. An atom's neighbours are those within 1.2 times the distance of its nearest, with each distance scaled by the two atoms' covalent radii, and any within the sum of those radii.

F1-SQS, a special quasirandom structure of polymorph S1, has 48 atoms in the cell that was calculated.
Relaxed:
P1; a 8.102, b 8.523, c 10.104, α 81.7, β 68.7, γ 85.3
Zn 0.664 0.390 0.769
Zn 0.815 0.345 0.282
Zn 0.676 0.776 0.234
Zn 0.048 0.424 0.498
Zn 0.275 0.807 0.425
Zn 0.469 0.733 0.937
Zn 0.557 0.901 0.564
Zn 0.886 0.724 0.685
Zn 0.323 0.096 0.838
Ag 0.984 0.382 0.850
Ag 0.243 0.437 0.989
Ag 0.977 0.025 0.098
Ag 0.043 0.118 0.706
Ag 0.255 0.158 0.152
Ag 0.496 0.120 0.305
As 0.187 0.771 0.787
As 0.075 0.645 0.248
As 0.572 0.468 0.118
As 0.443 0.320 0.578
As 0.926 0.052 0.449
As 0.658 0.993 0.937
O 0.067 0.624 0.892
O 0.874 0.507 0.669
O 0.454 0.394 0.722
O 0.234 0.670 0.087
O 0.236 0.343 0.577
O 0.005 0.453 0.300
O 0.774 0.387 0.104
O 0.543 0.653 0.167
O 0.136 0.795 0.634
O 0.407 0.348 0.220
O 0.149 0.221 0.959
O 0.692 0.975 0.093
O 0.592 0.403 0.427
O 0.435 0.972 0.970
O 0.467 0.116 0.629
O 0.138 0.992 0.363
O 0.924 0.206 0.537
O 0.563 0.507 0.947
O 0.805 0.896 0.558
O 0.505 0.866 0.401
O 0.147 0.648 0.387
O 0.723 0.169 0.843
O 0.904 0.773 0.255
O 0.730 0.824 0.856
O 0.415 0.760 0.747
O 0.130 0.946 0.856
O 0.823 0.114 0.331
Zn has 4 or 5 O at 1.88–2.14 Å; Ag has 3 to 5 O at 2.15–2.57 Å; As has 4 O at 1.64–1.76 Å; Ag–Ag contacts of 2.71 Å.
By those neighbours, the Zn polyhedra share corners with one another and form chains; the Ag polyhedra share corners and edges with one another and form chains; no two As share an anion. All the bonds between cations and anions together form a three-dimensional network.
Volume 13.40 Å³/atom. Energy +45.1 meV/atom above DFT's lowest, where the learned potential had +43.1 above its own lowest of these.
On the final k-mesh, 3×3×3, the largest force is 0.021 eV/Å.
The gap is 0.47 eV, and the smallest direct one 0.48 eV.
The valence top lies at k = (0.333, 0.000, 0.333) in the calculated cell's axes, and is 57% Ag d and 36% O p. Its inverse masses along x, y and z are 0.03, 0.10 and 0.05 per electron mass.
The conduction bottom lies at k = (0.000, 0.000, 0.000) in the calculated cell's axes, and is 30% O s, 22% Zn s, 15% Ag d, 12% O p and 10% As s. Its inverse masses along x, y and z are 3.00, 3.18 and 2.95 per electron mass.
The relaxation and the bands in r²SCAN+rVV10 took 13520 s on 16 CPU cores (AMD EPYC).
In our DFT code, on that code's own k-mesh, r²SCAN without rVV10 gives a gap of 0.52 eV and the hybrid with 25.4% exact exchange 2.63 eV. That share is 1/ε∞, with ε∞ = 3.94 from r²SCAN's linear response for S1, since this one's own ε∞ wasn't calculated. Adding the shift gives 2.57 eV.

F2-1, one ordering of polymorph F2, has 64 atoms in the cell that was calculated.
Its relaxation, from the learned potential's structure, with the volume in Å³/atom, the pressure in GPa, the largest force in eV/Å and the energy in meV/atom above the last step's:
12.839 +0.93 0.441 +3.41
12.585 +2.15 0.425 +3.38
12.697 +0.11 0.091 +1.40
12.747 -0.60 0.190 +1.74
12.716 -0.20 0.078 +1.06
12.684 -0.21 0.169 +1.00
12.666 -0.16 0.171 +0.73
12.618 +0.03 0.203 +0.87
12.623 -0.12 0.142 +0.35
12.572 +0.06 0.215 +0.42
12.607 +0.19 0.163 +0.33
12.585 -0.01 0.186 +0.16
12.617 -0.02 0.247 +0.27
12.610 0.00 0.117 +0.13
12.607 -0.07 0.071 +0.01
12.609 +0.04 0.115 +0.03
12.607 -0.05 0.071 +0.02
12.607 -0.01 0.028 0.00
Relaxed:
P21; a 9.867, b 7.924, c 10.320, α 90.0, β 90.2, γ 90.0
Zn 2a 0.264 0.285 0.070
Zn 2a 0.265 0.313 0.432
Zn 2a 0.771 0.209 0.083
Zn 2a 0.761 0.220 0.431
Zn 2a 0.039 0.278 0.263
Zn 2a 0.531 0.240 0.251
Ag 2a 0.157 0.409 0.749
Ag 2a 0.341 0.594 0.253
Ag 2a 0.363 0.179 0.742
Ag 2a 0.175 0.873 0.224
As 2a 0.459 0.953 0.464
As 2a 0.467 0.925 0.034
As 2a 0.020 0.052 0.941
As 2a 0.033 0.059 0.518
O 2a 0.653 0.302 0.584
O 2a 0.656 0.278 0.936
O 2a 0.143 0.212 0.562
O 2a 0.014 0.197 0.823
O 2a 0.624 0.857 0.080
O 2a 0.623 0.913 0.428
O 2a 0.138 0.511 0.998
O 2a 0.134 0.575 0.447
O 2a 0.418 0.139 0.395
O 2a 0.426 0.103 0.114
O 2a 0.073 0.861 0.881
O 2a 0.080 0.878 0.593
O 2a 0.044 0.051 0.352
O 2a 0.129 0.100 0.063
O 2a 0.560 0.457 0.373
O 2a 0.529 0.448 0.128
O 2a 0.773 0.843 0.750
O 2a 0.717 0.164 0.256
Zn has 4 or 5 O at 1.90–2.31 Å; Ag has 4 or 5 O at 2.25–2.71 Å (uncounted ones from 2.81); As has 4 O at 1.67–1.72 Å; Ag–Ag contacts of 2.73 Å.
By those neighbours, the Zn polyhedra share corners with one another and form sheets; the Ag polyhedra share edges with one another and form isolated groups; no two As share an anion. All the bonds between cations and anions together form a three-dimensional network.

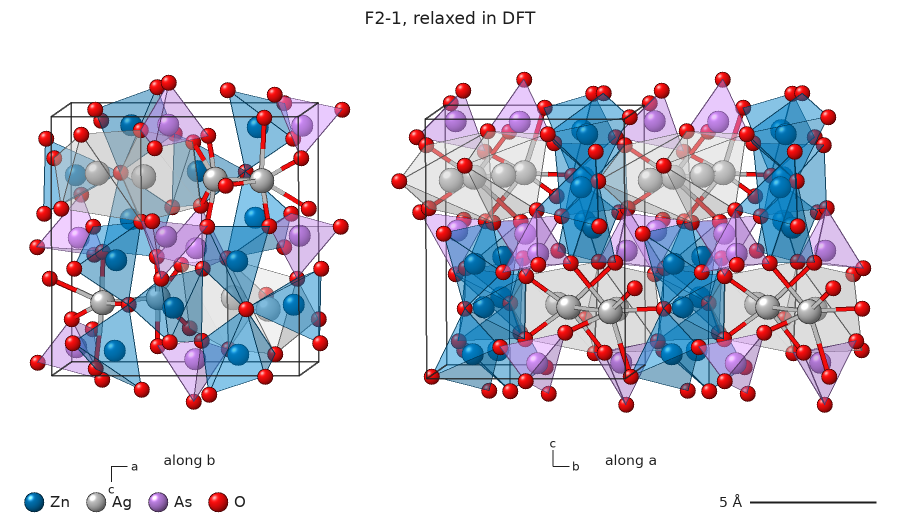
F2-1, relaxed in DFT, seen along b (left) and along a (right), with its conventional cell outlined. Polyhedra are drawn round Zn, Ag and As where four to nine neighbours enclose it.

Volume 12.61 Å³/atom. Energy +3.5 meV/atom above DFT's lowest, where the learned potential had +5.0 above its own lowest of these.
On the final k-mesh, 3×3×3, the largest force is 0.028 eV/Å.
The gap is 1.07 eV, and the smallest direct one 1.13 eV.
The valence top lies at k = (0.000, 0.000, 0.333) in the calculated cell's axes, and is 57% Ag d and 36% O p. Its inverse masses along x, y and z are 0.17, 0.21 and 0.29 per electron mass.
The conduction bottom lies at k = (0.000, 0.000, 0.000) in the calculated cell's axes, and is 34% O s, 23% Zn s, 12% Ag s, 11% As s and 9% Ag d. Its inverse masses along x, y and z are 3.21, 3.40 and 3.44 per electron mass.
The relaxation and the bands in r²SCAN+rVV10 took 7546 s on 16 CPU cores (AMD EPYC), not counting earlier runs of it.
In our DFT code, on that code's own k-mesh, r²SCAN without rVV10 gives a gap of 1.13 eV and the hybrid with 25.4% exact exchange 3.40 eV. That share is 1/ε∞, with ε∞ = 3.94 from r²SCAN's linear response for S1, since this one's own ε∞ wasn't calculated. Adding the shift gives 3.34 eV.
The density of states per eV and atom, smeared by 0.1 eV, against the energy in eV from the valence top. An orbital's share counts only what lies in the atoms' spheres. Energies with no states are left out. Columns: total, O p, Zn d, As p, Ag d.
-7.4: 0.03 0.01 0.00 0.01 0.00
-7.2: 0.39 0.17 0.06 0.07 0.00
-7.0: 0.64 0.27 0.12 0.11 0.00
-6.8: 0.89 0.36 0.21 0.14 0.01
-6.6: 0.82 0.32 0.23 0.12 0.01
-6.4: 0.65 0.23 0.22 0.08 0.01
-6.2: 0.78 0.24 0.35 0.06 0.01
-6.0: 0.84 0.21 0.46 0.03 0.01
-5.8: 0.99 0.21 0.62 0.02 0.01
-5.6: 1.21 0.23 0.78 0.02 0.01
-5.4: 1.37 0.23 0.94 0.02 0.01
-5.2: 1.41 0.19 1.03 0.02 0.01
-5.0: 1.26 0.18 0.90 0.03 0.01
-4.8: 0.87 0.15 0.56 0.03 0.01
-4.6: 0.87 0.19 0.49 0.04 0.02
-4.4: 0.72 0.19 0.34 0.03 0.02
-4.2: 0.54 0.19 0.19 0.02 0.02
-4.0: 0.59 0.23 0.15 0.02 0.04
-3.8: 0.70 0.29 0.14 0.01 0.06
-3.6: 0.81 0.35 0.14 0.01 0.09
-3.4: 0.85 0.37 0.13 0.01 0.11
-3.2: 0.81 0.36 0.11 0.01 0.13
-3.0: 0.83 0.36 0.10 0.01 0.15
-2.8: 0.92 0.39 0.11 0.01 0.19
-2.6: 0.99 0.42 0.11 0.01 0.23
-2.4: 1.00 0.42 0.10 0.01 0.25
-2.2: 1.12 0.47 0.10 0.01 0.30
-2.0: 1.11 0.47 0.10 0.01 0.31
-1.8: 1.03 0.42 0.10 0.00 0.30
-1.6: 0.97 0.33 0.08 0.00 0.39
-1.4: 0.98 0.30 0.06 0.00 0.45
-1.2: 0.88 0.24 0.04 0.00 0.46
-1.0: 0.97 0.27 0.05 0.00 0.51
-0.8: 0.81 0.23 0.03 0.00 0.43
-0.6: 0.47 0.13 0.01 0.00 0.26
-0.4: 0.59 0.17 0.01 0.00 0.32
-0.2: 0.41 0.12 0.01 0.00 0.22
0.0: 0.14 0.05 0.00 0.00 0.07
0.2: 0.01 0.00 0.00 0.00 0.00
1.4: 0.01 0.00 0.00 0.00 0.00
1.6: 0.02 0.00 0.00 0.00 0.00
1.8: 0.02 0.00 0.00 0.00 0.00
2.0: 0.03 0.01 0.00 0.00 0.00
2.2: 0.03 0.01 0.00 0.00 0.00
2.4: 0.04 0.01 0.00 0.00 0.00
2.6: 0.03 0.01 0.00 0.00 0.00
2.8: 0.05 0.01 0.00 0.00 0.00
3.0: 0.07 0.02 0.00 0.00 0.00
3.2: 0.09 0.02 0.00 0.00 0.00
3.4: 0.06 0.01 0.00 0.00 0.00
3.6: 0.11 0.02 0.00 0.00 0.00
3.8: 0.10 0.02 0.00 0.00 0.00
4.0: 0.14 0.03 0.00 0.00 0.00
4.2: 0.17 0.04 0.00 0.00 0.00
4.4: 0.14 0.03 0.00 0.00 0.00
4.6: 0.18 0.05 0.00 0.00 0.00
4.8: 0.19 0.05 0.00 0.00 0.00
5.0: 0.24 0.07 0.00 0.01 0.00
5.2: 0.27 0.07 0.00 0.01 0.00
5.4: 0.24 0.06 0.00 0.01 0.00
5.6: 0.22 0.05 0.00 0.01 0.00
5.8: 0.19 0.04 0.00 0.01 0.00
6.0: 0.22 0.04 0.00 0.01 0.00
6.2: 0.29 0.06 0.00 0.02 0.00
6.4: 0.33 0.07 0.00 0.02 0.00
6.6: 0.32 0.07 0.00 0.02 0.00
6.8: 0.30 0.07 0.00 0.02 0.00
7.0: 0.40 0.09 0.01 0.03 0.00
7.2: 0.42 0.09 0.01 0.04 0.00
7.4: 0.38 0.08 0.01 0.04 0.00
7.6: 0.34 0.07 0.01 0.03 0.00
7.8: 0.39 0.08 0.01 0.04 0.00
8.0: 0.41 0.09 0.01 0.04 0.00
8.2: 0.40 0.08 0.01 0.05 0.00
8.4: 0.42 0.09 0.01 0.05 0.00
8.6: 0.44 0.09 0.01 0.05 0.00
8.8: 0.42 0.09 0.01 0.05 0.00
9.0: 0.41 0.09 0.01 0.05 0.00
9.2: 0.43 0.09 0.01 0.05 0.00
9.4: 0.45 0.10 0.01 0.05 0.00
9.6: 0.43 0.08 0.01 0.05 0.00
9.8: 0.36 0.07 0.01 0.04 0.00
10.0: 0.31 0.06 0.01 0.03 0.00
10.2: 0.29 0.05 0.01 0.02 0.00

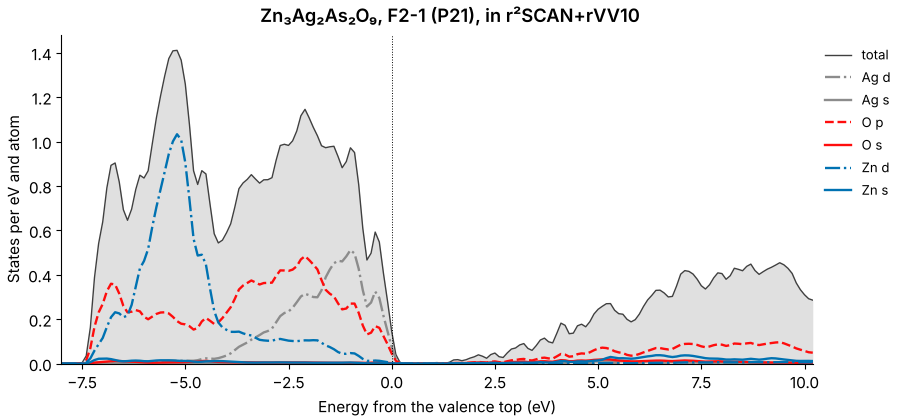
Density of states of F2-1, smeared by 0.1 eV. The gap on the k-mesh is 1.07 eV. The valence top has most weight on Ag d, and the conduction bottom on O s. No bands along a path were calculated for this cell of 64 atoms.

F2-2, an ordered state, has 64 atoms in the cell that was calculated.
Its relaxation, from the learned potential's structure, with the volume in Å³/atom, the pressure in GPa, the largest force in eV/Å and the energy in meV/atom above the last step's:
12.620 +0.97 0.457 +2.34
12.369 +2.47 0.445 +2.58
12.544 +0.30 0.177 +0.39
12.462 +0.09 0.199 +0.74
12.515 +0.01 0.080 +0.10
12.489 -0.09 0.196 +0.29
12.516 -0.01 0.064 +0.04
12.507 +0.05 0.084 +0.06
12.513 +0.13 0.042 0.00
12.525 -0.01 0.041 +0.01
12.528 -0.04 0.025 0.00
Relaxed:
P1; a 7.826, b 9.888, c 10.368, α 91.1, β 91.1, γ 91.3
Zn 0.399 0.587 0.768
Zn 0.209 0.261 0.069
Zn 0.178 0.264 0.424
Zn 0.696 0.736 0.930
Zn 0.665 0.747 0.577
Zn 0.293 0.770 0.072
Zn 0.268 0.772 0.412
Zn 0.814 0.244 0.914
Zn 0.797 0.249 0.566
Zn 0.222 0.042 0.246
Zn 0.277 0.536 0.248
Zn 0.748 0.498 0.745
Ag 0.093 0.188 0.739
Ag 0.906 0.359 0.259
Ag 0.601 0.841 0.247
Ag 0.452 0.248 0.745
Ag 0.641 0.174 0.227
Ag 0.162 0.829 0.766
Ag 0.836 0.644 0.278
Ag 0.734 0.952 0.740
As 0.539 0.462 0.467
As 0.570 0.461 0.037
As 0.447 0.028 0.948
As 0.439 0.035 0.507
As 0.947 0.971 0.479
As 0.942 0.974 0.048
As 0.069 0.532 0.971
As 0.058 0.549 0.553
O 0.216 0.623 0.646
O 0.236 0.639 0.928
O 0.695 0.356 0.420
O 0.728 0.349 0.065
O 0.281 0.142 0.551
O 0.302 0.033 0.827
O 0.781 0.861 0.447
O 0.801 0.983 0.166
O 0.632 0.622 0.079
O 0.582 0.625 0.431
O 0.054 0.378 0.548
O 0.115 0.371 0.929
O 0.992 0.130 0.990
O 0.917 0.135 0.441
O 0.414 0.868 0.545
O 0.487 0.865 0.989
O 0.352 0.417 0.390
O 0.396 0.416 0.120
O 0.633 0.098 0.897
O 0.615 0.095 0.587
O 0.112 0.924 0.384
O 0.132 0.917 0.108
O 0.889 0.578 0.896
O 0.867 0.600 0.605
O 0.448 0.042 0.343
O 0.386 0.119 0.080
O 0.889 0.865 0.925
O 0.994 0.963 0.638
O 0.091 0.616 0.404
O 0.058 0.548 0.135
O 0.525 0.449 0.876
O 0.518 0.445 0.628
O 0.610 0.694 0.754
O 0.350 0.723 0.244
O 0.817 0.308 0.742
O 0.139 0.226 0.244
Zn has 4 to 6 O at 1.90–2.35 Å (uncounted ones from 2.33); Ag has 4 to 7 O at 2.26–2.81 Å (uncounted ones from 2.77); As has 4 O at 1.67–1.74 Å; Ag–Ag contacts of 2.72–2.74 Å.
By those neighbours, the Zn polyhedra share corners, edges and faces with one another and form a three-dimensional network; the Ag polyhedra share corners and edges with one another and form chains; no two As share an anion. All the bonds between cations and anions together form a three-dimensional network.

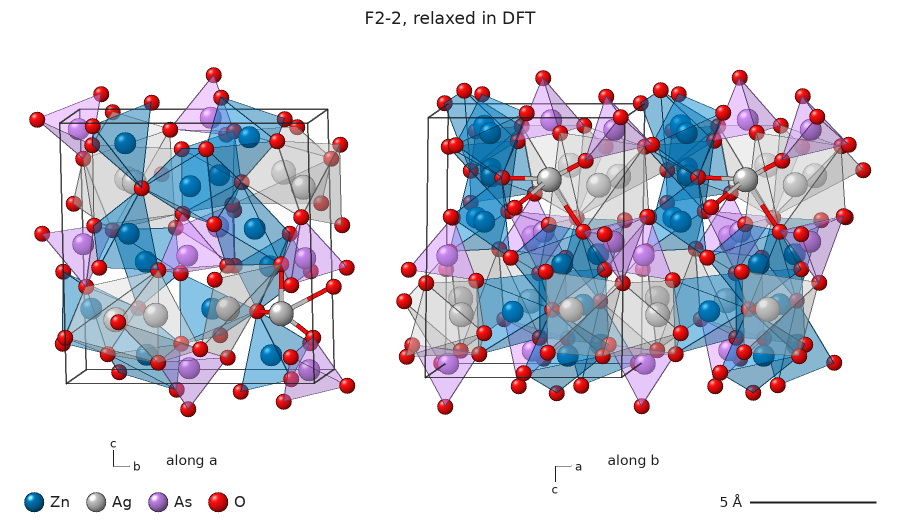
F2-2, relaxed in DFT, seen along a (left) and along b (right), with its conventional cell outlined. Polyhedra are drawn round Zn, Ag and As where four to nine neighbours enclose it.

Volume 12.53 Å³/atom. Energy +5.2 meV/atom above DFT's lowest, where the learned potential had +9.3 above its own lowest of these.
On the final k-mesh, 3×3×3, the largest force is 0.025 eV/Å.
The gap is 1.05 eV, and direct.
The valence top lies at k = (0.000, 0.000, 0.000) in the calculated cell's axes, and is 57% Ag d and 38% O p. Its inverse masses along x, y and z are 0.16, 0.05 and 0.17 per electron mass.
The conduction bottom lies at k = (0.000, 0.000, 0.000) in the calculated cell's axes, and is 34% O s, 23% Zn s, 13% Ag s, 11% As s and 9% O p. Its inverse masses along x, y and z are 3.36, 3.27 and 3.44 per electron mass.
The relaxation and the bands in r²SCAN+rVV10 took 11031 s on 16 CPU cores (AMD EPYC).
In our DFT code, on that code's own k-mesh, r²SCAN without rVV10 gives a gap of 1.12 eV and the hybrid with 25.4% exact exchange 3.36 eV. That share is 1/ε∞, with ε∞ = 3.94 from r²SCAN's linear response for S1, since this one's own ε∞ wasn't calculated. Adding the shift gives 3.29 eV.
The density of states per eV and atom, smeared by 0.1 eV, against the energy in eV from the valence top. An orbital's share counts only what lies in the atoms' spheres. Energies with no states are left out. Columns: total, O p, Zn d, As p, Ag d.
-7.6: 0.03 0.01 0.00 0.00 0.00
-7.4: 0.13 0.06 0.02 0.02 0.00
-7.2: 0.33 0.14 0.05 0.06 0.00
-7.0: 0.64 0.27 0.12 0.11 0.00
-6.8: 0.73 0.29 0.17 0.12 0.01
-6.6: 0.84 0.33 0.22 0.13 0.01
-6.4: 0.69 0.25 0.21 0.09 0.01
-6.2: 0.67 0.21 0.28 0.05 0.01
-6.0: 0.73 0.18 0.41 0.03 0.01
-5.8: 0.98 0.22 0.60 0.02 0.01
-5.6: 1.12 0.22 0.72 0.02 0.01
-5.4: 1.38 0.23 0.95 0.02 0.01
-5.2: 1.46 0.20 1.06 0.02 0.01
-5.0: 1.23 0.18 0.88 0.03 0.01
-4.8: 0.99 0.17 0.65 0.03 0.02
-4.6: 0.83 0.17 0.48 0.03 0.02
-4.4: 0.76 0.19 0.38 0.03 0.02
-4.2: 0.60 0.19 0.22 0.02 0.03
-4.0: 0.69 0.26 0.18 0.02 0.05
-3.8: 0.79 0.32 0.16 0.01 0.07
-3.6: 0.84 0.36 0.14 0.01 0.09
-3.4: 0.78 0.34 0.12 0.01 0.10
-3.2: 0.82 0.35 0.11 0.01 0.14
-3.0: 0.84 0.36 0.10 0.01 0.16
-2.8: 0.91 0.39 0.10 0.01 0.20
-2.6: 0.93 0.39 0.10 0.01 0.23
-2.4: 1.00 0.41 0.10 0.01 0.26
-2.2: 1.05 0.47 0.10 0.01 0.25
-2.0: 1.08 0.46 0.11 0.01 0.29
-1.8: 1.05 0.41 0.10 0.01 0.34
-1.6: 1.04 0.34 0.09 0.01 0.43
-1.4: 1.05 0.31 0.08 0.00 0.49
-1.2: 0.99 0.26 0.05 0.00 0.52
-1.0: 1.00 0.29 0.05 0.00 0.51
-0.8: 0.78 0.25 0.04 0.00 0.38
-0.6: 0.52 0.18 0.03 0.00 0.25
-0.4: 0.42 0.14 0.01 0.00 0.21
-0.2: 0.30 0.10 0.01 0.00 0.15
0.0: 0.22 0.07 0.00 0.00 0.11
0.2: 0.01 0.00 0.00 0.00 0.01
1.4: 0.01 0.00 0.00 0.00 0.00
1.6: 0.02 0.00 0.00 0.00 0.00
1.8: 0.02 0.00 0.00 0.00 0.00
2.0: 0.03 0.01 0.00 0.00 0.00
2.2: 0.03 0.01 0.00 0.00 0.00
2.4: 0.05 0.01 0.00 0.00 0.00
2.6: 0.03 0.01 0.00 0.00 0.00
2.8: 0.05 0.01 0.00 0.00 0.00
3.0: 0.08 0.02 0.00 0.00 0.00
3.2: 0.06 0.01 0.00 0.00 0.00
3.4: 0.08 0.02 0.00 0.00 0.00
3.6: 0.11 0.03 0.00 0.00 0.00
3.8: 0.10 0.02 0.00 0.00 0.00
4.0: 0.14 0.03 0.00 0.00 0.00
4.2: 0.17 0.04 0.00 0.00 0.00
4.4: 0.14 0.04 0.00 0.00 0.00
4.6: 0.17 0.04 0.00 0.00 0.00
4.8: 0.23 0.06 0.00 0.00 0.00
5.0: 0.24 0.07 0.00 0.00 0.00
5.2: 0.24 0.07 0.00 0.01 0.00
5.4: 0.22 0.05 0.00 0.01 0.00
5.6: 0.22 0.05 0.00 0.01 0.00
5.8: 0.17 0.03 0.00 0.01 0.00
6.0: 0.24 0.05 0.00 0.02 0.00
6.2: 0.27 0.05 0.00 0.02 0.00
6.4: 0.24 0.05 0.00 0.02 0.00
6.6: 0.33 0.07 0.00 0.02 0.00
6.8: 0.35 0.07 0.00 0.03 0.00
7.0: 0.41 0.09 0.00 0.03 0.00
7.2: 0.38 0.08 0.00 0.03 0.00
7.4: 0.34 0.07 0.00 0.03 0.00
7.6: 0.36 0.07 0.00 0.04 0.00
7.8: 0.39 0.08 0.00 0.05 0.00
8.0: 0.38 0.08 0.00 0.05 0.00
8.2: 0.42 0.09 0.01 0.05 0.00
8.4: 0.41 0.08 0.01 0.05 0.00
8.6: 0.41 0.09 0.01 0.05 0.00
8.8: 0.42 0.09 0.01 0.05 0.00
9.0: 0.43 0.09 0.01 0.06 0.00
9.2: 0.46 0.10 0.01 0.06 0.00
9.4: 0.43 0.09 0.01 0.05 0.00
9.6: 0.38 0.07 0.01 0.04 0.00
9.8: 0.33 0.06 0.01 0.04 0.00
10.0: 0.33 0.06 0.01 0.03 0.00
10.2: 0.29 0.05 0.01 0.02 0.00

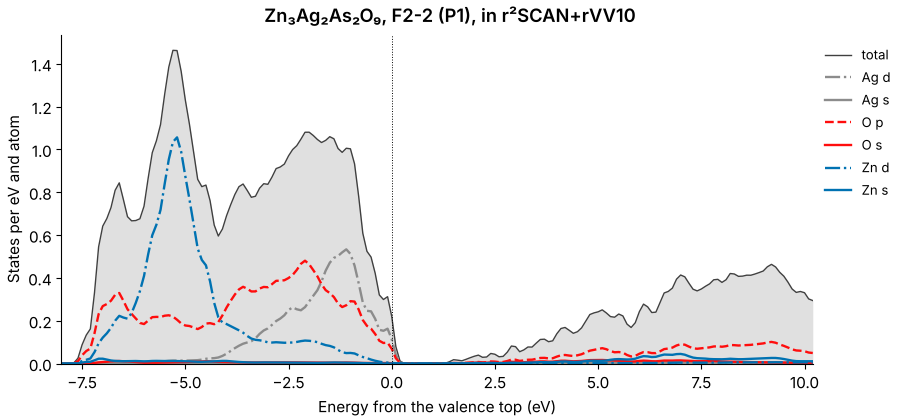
Density of states of F2-2, smeared by 0.1 eV. The gap on the k-mesh is 1.05 eV. The valence top has most weight on Ag d, and the conduction bottom on O s. No bands along a path were calculated for this cell of 64 atoms.

F3-1, one ordering of polymorph F3, has 16 atoms in the cell that was calculated.
Its relaxation, from the learned potential's structure, with the volume in Å³/atom, the pressure in GPa, the largest force in eV/Å and the energy in meV/atom above the last step's:
13.012 +0.96 0.450 +2.02
12.935 +0.04 0.142 +0.87
12.945 -0.25 0.177 +0.71
12.953 -0.02 0.049 +0.20
12.935 +0.14 0.079 +0.21
12.935 -0.04 0.027 +0.03
12.914 +0.02 0.057 +0.03
12.902 0.00 0.062 +0.02
12.896 0.00 0.028 +0.01
12.891 -0.03 0.019 0.00
Relaxed:
P1; a 5.575, b 6.388, c 6.492, α 75.1, β 84.2, γ 67.4
Zn 0.784 0.827 0.759
Zn 0.275 0.804 0.015
Zn 0.788 0.296 0.749
Ag 0.497 0.270 0.323
Ag 0.174 0.998 0.455
As 0.282 0.305 0.885
As 0.809 0.662 0.304
O 0.121 0.642 0.261
O 0.465 0.454 0.925
O 0.788 0.403 0.431
O 0.650 0.746 0.067
O 0.205 0.129 0.100
O 0.478 0.151 0.715
O 0.997 0.490 0.764
O 0.026 0.970 0.787
O 0.661 0.855 0.459
Zn has 5 O at 1.93–2.31 Å; Ag has 4 or 5 O at 2.22–2.64 Å; As has 4 O at 1.68–1.72 Å.
By those neighbours, the Zn polyhedra share corners and edges with one another and form sheets; the Ag polyhedra share corners with one another and form chains; no two As share an anion. All the bonds between cations and anions together form a three-dimensional network.

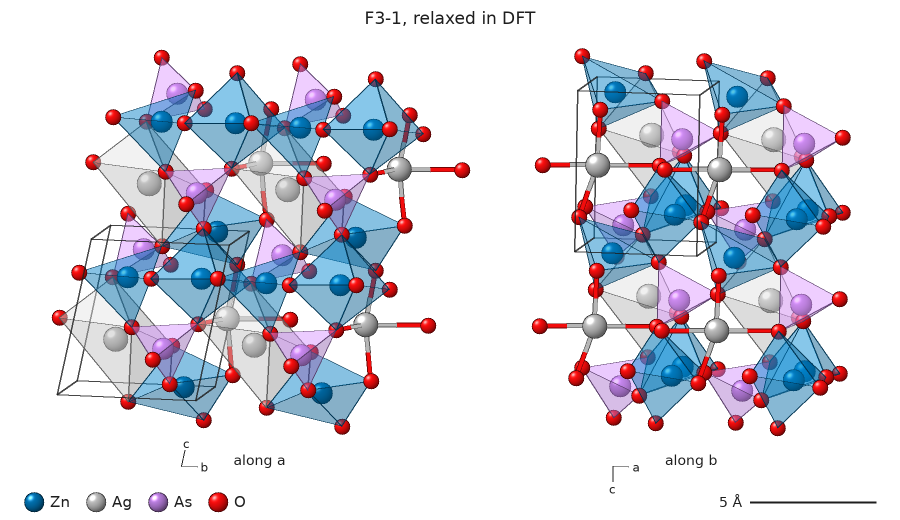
F3-1, relaxed in DFT, seen along a (left) and along b (right), with its conventional cell outlined. Polyhedra are drawn round Zn, Ag and As where four to nine neighbours enclose it.

Volume 12.89 Å³/atom. Energy +12.7 meV/atom above DFT's lowest, where the learned potential had +7.9 above its own lowest of these.
On the final k-mesh, 5×4×4, the largest force is 0.021 eV/Å.
The gap is 1.10 eV, and the smallest direct one 1.26 eV.
The valence top lies at k = (-0.400, 0.500, 0.250) in the calculated cell's axes, and is 57% Ag d and 35% O p. Its inverse masses along x, y and z are 0.29, 0.16 and 0.21 per electron mass.
The conduction bottom lies at Γ, and is 33% O s, 23% Zn s, 12% As s, 11% O p and 10% Ag d. Its inverse masses along x, y and z are 3.14, 3.50 and 3.03 per electron mass.
The relaxation and the bands in r²SCAN+rVV10 took 1732 s on 16 CPU cores (AMD EPYC).
In our DFT code, on that code's own k-mesh, r²SCAN without rVV10 gives a gap of 1.18 eV and the hybrid with 25.4% exact exchange 3.45 eV. That share is 1/ε∞, with ε∞ = 3.94 from r²SCAN's linear response for S1, since this one's own ε∞ wasn't calculated. Adding the shift gives 3.36 eV.
The bands nearest the valence top, in eV from it:
Γ: -1.40 -1.16 -1.12 -1.04 -0.85 -0.51 -0.29 -0.16 1.10 5.11 5.21 5.55 6.03 6.23 6.83 7.03
X: -1.44 -1.26 -1.08 -0.99 -0.84 -0.50 -0.40 -0.06 3.56 3.61 5.26 5.59 5.72 6.41 6.66 6.79
Y: -1.51 -1.24 -1.11 -1.09 -0.88 -0.71 -0.30 -0.21 3.00 3.35 5.09 5.42 6.39 6.65 6.75 6.95
Z: -1.33 -1.25 -1.18 -1.07 -0.88 -0.65 -0.42 -0.10 3.25 3.31 5.20 5.44 6.06 6.40 6.77 7.22
R: -1.32 -1.30 -1.20 -1.10 -0.91 -0.47 -0.45 -0.06 4.06 4.23 4.96 5.22 5.56 6.18 6.30 7.03
T: -1.34 -1.28 -1.13 -1.01 -0.88 -0.67 -0.51 -0.04 3.51 3.75 4.45 5.35 6.13 6.25 6.77 7.33
U: -1.40 -1.31 -1.25 -1.18 -0.89 -0.44 -0.36 -0.10 3.44 4.23 4.65 5.64 5.77 6.42 6.49 7.14
V: -1.42 -1.27 -1.15 -0.98 -0.88 -0.55 -0.41 -0.01 4.05 4.20 4.74 5.34 5.51 5.84 6.38 6.86
0.25 of the way from Γ to X: -1.41 -1.18 -1.13 -1.04 -0.85 -0.49 -0.31 -0.16 1.36 5.06 5.29 5.55 5.98 6.17 6.68 6.93
0.5 of the way from Γ to X: -1.41 -1.23 -1.11 -1.02 -0.84 -0.48 -0.36 -0.14 1.98 4.91 5.37 5.43 5.86 6.16 6.63 6.88
0.75 of the way from Γ to X: -1.43 -1.25 -1.09 -1.00 -0.83 -0.49 -0.39 -0.09 2.76 4.37 5.28 5.51 5.77 6.33 6.59 6.85
0.25 of the way from Y to Γ: -1.49 -1.24 -1.10 -1.06 -0.87 -0.69 -0.30 -0.20 2.44 3.89 5.12 5.41 6.36 6.55 6.70 7.06
0.5 of the way from Y to Γ: -1.44 -1.23 -1.10 -1.03 -0.87 -0.64 -0.30 -0.17 1.80 4.51 5.17 5.40 6.19 6.48 6.70 7.14
0.75 of the way from Y to Γ: -1.41 -1.19 -1.10 -1.03 -0.87 -0.55 -0.30 -0.16 1.30 4.99 5.16 5.48 6.05 6.35 6.75 7.11
0.25 of the way from Γ to Z: -1.38 -1.17 -1.12 -1.07 -0.86 -0.50 -0.32 -0.16 1.31 5.00 5.22 5.50 6.05 6.24 6.70 7.07
0.5 of the way from Γ to Z: -1.35 -1.18 -1.16 -1.09 -0.87 -0.49 -0.41 -0.14 1.84 4.62 5.22 5.46 6.02 6.31 6.68 7.09
0.75 of the way from Γ to Z: -1.34 -1.22 -1.17 -1.09 -0.88 -0.59 -0.43 -0.11 2.53 4.01 5.21 5.45 6.03 6.40 6.71 7.22
0.25 of the way from R to Γ: -1.36 -1.27 -1.16 -1.09 -0.91 -0.49 -0.42 -0.07 3.26 4.63 5.17 5.28 5.70 5.93 6.51 6.99
0.5 of the way from R to Γ: -1.42 -1.22 -1.14 -1.07 -0.90 -0.52 -0.35 -0.10 2.30 4.82 5.27 5.50 5.77 5.96 6.83 6.91
0.75 of the way from R to Γ: -1.38 -1.20 -1.13 -1.05 -0.88 -0.52 -0.30 -0.13 1.47 5.02 5.25 5.50 5.98 6.12 6.86 7.01
0.25 of the way from Γ to T: -1.39 -1.18 -1.13 -1.06 -0.85 -0.52 -0.31 -0.15 1.39 4.98 5.23 5.47 6.08 6.28 6.77 6.94
0.5 of the way from Γ to T: -1.41 -1.21 -1.15 -1.08 -0.85 -0.52 -0.43 -0.11 2.06 4.62 5.10 5.39 6.14 6.41 6.70 6.86
0.75 of the way from Γ to T: -1.37 -1.25 -1.13 -1.05 -0.86 -0.60 -0.51 -0.06 2.86 4.20 4.68 5.38 6.13 6.34 6.72 7.11
0.25 of the way from U to Γ: -1.42 -1.29 -1.23 -1.13 -0.88 -0.46 -0.36 -0.11 2.89 4.64 4.74 5.47 5.90 6.29 6.66 7.10
0.5 of the way from U to Γ: -1.41 -1.25 -1.19 -1.05 -0.86 -0.49 -0.34 -0.13 2.08 4.81 5.20 5.34 6.00 6.23 6.78 6.99
0.75 of the way from U to Γ: -1.39 -1.18 -1.15 -1.05 -0.86 -0.50 -0.31 -0.15 1.40 4.99 5.26 5.47 6.01 6.26 6.82 6.98
0.25 of the way from Γ to V: -1.39 -1.22 -1.10 -1.03 -0.89 -0.53 -0.31 -0.15 1.52 5.04 5.16 5.51 5.96 6.13 6.66 7.08
0.5 of the way from Γ to V: -1.39 -1.23 -1.08 -1.04 -0.90 -0.58 -0.35 -0.10 2.42 4.69 5.07 5.47 5.84 5.99 6.78 7.05
0.75 of the way from Γ to V: -1.42 -1.22 -1.13 -0.98 -0.91 -0.57 -0.39 -0.04 3.42 4.37 4.84 5.44 5.71 5.90 6.51 6.87
The density of states per eV and atom, smeared by 0.1 eV, against the energy in eV from the valence top. An orbital's share counts only what lies in the atoms' spheres. Energies with no states are left out. Columns: total, O p, Zn s, Zn d, As p, Ag d.
-7.6: 0.01 0.00 0.00 0.00 0.00 0.00
-7.4: 0.18 0.08 0.01 0.02 0.03 0.00
-7.2: 0.48 0.21 0.02 0.07 0.09 0.00
-7.0: 0.61 0.26 0.02 0.12 0.10 0.00
-6.8: 0.83 0.34 0.02 0.18 0.13 0.01
-6.6: 0.94 0.37 0.02 0.23 0.14 0.01
-6.4: 0.64 0.24 0.01 0.20 0.08 0.01
-6.2: 0.63 0.17 0.01 0.33 0.03 0.00
-6.0: 0.71 0.16 0.01 0.43 0.01 0.00
-5.8: 0.97 0.20 0.01 0.61 0.01 0.01
-5.6: 1.25 0.24 0.01 0.81 0.02 0.01
-5.4: 1.15 0.19 0.01 0.80 0.02 0.01
-5.2: 1.49 0.19 0.01 1.11 0.02 0.01
-5.0: 1.35 0.19 0.01 0.98 0.03 0.01
-4.8: 1.10 0.20 0.01 0.70 0.04 0.02
-4.6: 0.90 0.22 0.01 0.47 0.04 0.02
-4.4: 0.74 0.22 0.01 0.30 0.02 0.03
-4.2: 0.64 0.22 0.01 0.21 0.02 0.03
-4.0: 0.54 0.22 0.01 0.12 0.01 0.04
-3.8: 0.67 0.30 0.01 0.12 0.01 0.06
-3.6: 0.80 0.36 0.01 0.12 0.01 0.07
-3.4: 0.85 0.40 0.01 0.11 0.01 0.09
-3.2: 0.90 0.44 0.01 0.11 0.01 0.11
-3.0: 0.90 0.43 0.01 0.11 0.01 0.12
-2.8: 0.81 0.38 0.01 0.10 0.01 0.12
-2.6: 0.79 0.36 0.00 0.10 0.01 0.15
-2.4: 0.98 0.42 0.00 0.11 0.01 0.22
-2.2: 1.05 0.44 0.00 0.12 0.01 0.26
-2.0: 1.00 0.43 0.00 0.11 0.00 0.25
-1.8: 1.02 0.38 0.00 0.10 0.00 0.36
-1.6: 1.16 0.32 0.00 0.07 0.00 0.58
-1.4: 0.91 0.25 0.00 0.05 0.00 0.47
-1.2: 1.13 0.26 0.00 0.05 0.00 0.66
-1.0: 0.87 0.25 0.00 0.05 0.00 0.45
-0.8: 0.42 0.13 0.00 0.03 0.00 0.20
-0.6: 0.49 0.12 0.00 0.01 0.00 0.29
-0.4: 0.65 0.17 0.00 0.01 0.00 0.38
-0.2: 0.40 0.12 0.00 0.01 0.00 0.21
0.0: 0.29 0.09 0.00 0.01 0.00 0.15
0.2: 0.01 0.00 0.00 0.00 0.00 0.01
1.6: 0.01 0.00 0.00 0.00 0.00 0.00
1.8: 0.04 0.01 0.00 0.00 0.00 0.00
2.0: 0.03 0.01 0.00 0.00 0.00 0.00
2.2: 0.04 0.01 0.00 0.00 0.00 0.00
2.4: 0.01 0.00 0.00 0.00 0.00 0.00
2.6: 0.04 0.01 0.00 0.00 0.00 0.00
2.8: 0.05 0.01 0.00 0.00 0.00 0.00
3.0: 0.08 0.02 0.01 0.00 0.00 0.00
3.2: 0.11 0.03 0.01 0.00 0.00 0.00
3.4: 0.08 0.02 0.00 0.00 0.00 0.00
3.6: 0.08 0.02 0.00 0.00 0.00 0.00
3.8: 0.13 0.03 0.01 0.00 0.00 0.00
4.0: 0.10 0.03 0.00 0.00 0.00 0.00
4.2: 0.13 0.04 0.01 0.00 0.00 0.00
4.4: 0.18 0.05 0.01 0.00 0.00 0.00
4.6: 0.25 0.06 0.02 0.00 0.01 0.00
4.8: 0.16 0.04 0.01 0.00 0.01 0.00
5.0: 0.23 0.05 0.01 0.00 0.01 0.00
5.2: 0.31 0.07 0.02 0.00 0.01 0.01
5.4: 0.35 0.08 0.02 0.00 0.01 0.01
5.6: 0.22 0.05 0.02 0.00 0.01 0.00
5.8: 0.18 0.04 0.02 0.00 0.01 0.00
6.0: 0.27 0.05 0.03 0.00 0.02 0.00
6.2: 0.34 0.07 0.04 0.00 0.02 0.00
6.4: 0.37 0.07 0.04 0.00 0.02 0.00
6.6: 0.36 0.07 0.04 0.00 0.03 0.00
6.8: 0.39 0.08 0.05 0.00 0.03 0.00
7.0: 0.35 0.07 0.05 0.00 0.03 0.00
7.2: 0.38 0.08 0.04 0.00 0.04 0.00
7.4: 0.37 0.08 0.02 0.00 0.04 0.00
7.6: 0.30 0.06 0.02 0.00 0.03 0.00
7.8: 0.33 0.07 0.02 0.00 0.04 0.00
8.0: 0.39 0.08 0.02 0.00 0.05 0.00
8.2: 0.43 0.09 0.02 0.01 0.05 0.00
8.4: 0.44 0.09 0.02 0.01 0.06 0.00
8.6: 0.49 0.10 0.02 0.01 0.07 0.00
8.8: 0.29 0.06 0.01 0.00 0.04 0.00
9.0: 0.33 0.07 0.02 0.00 0.03 0.00
9.2: 0.32 0.07 0.02 0.00 0.03 0.00
9.4: 0.40 0.09 0.02 0.01 0.04 0.00
9.6: 0.36 0.07 0.02 0.01 0.03 0.00
9.8: 0.40 0.08 0.02 0.01 0.03 0.00
10.0: 0.36 0.06 0.02 0.01 0.03 0.00
10.2: 0.31 0.05 0.02 0.01 0.02 0.00
10.4: 0.31 0.05 0.01 0.01 0.02 0.00
10.6: 0.30 0.05 0.01 0.01 0.02 0.00
10.8: 0.38 0.05 0.01 0.01 0.02 0.00
11.0: 0.33 0.05 0.01 0.01 0.02 0.00

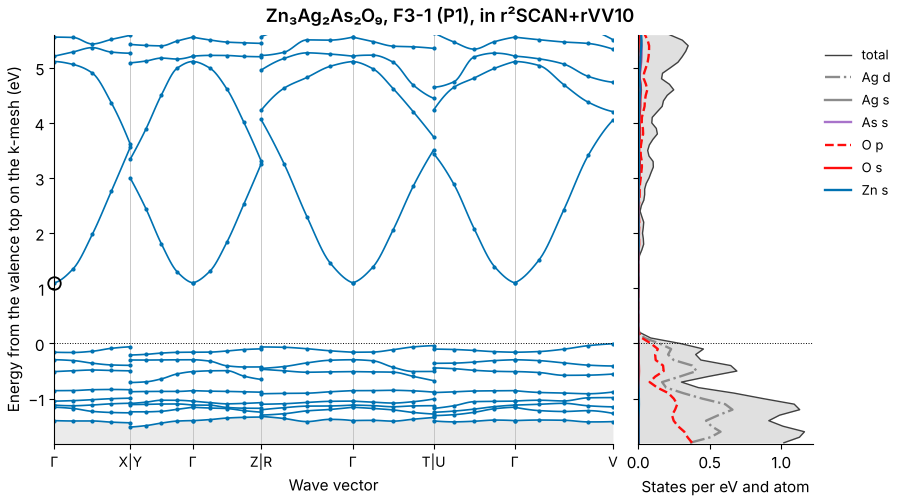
Bands and density of states of F3-1, in its cell of 16 atoms. The gap is 1.10 eV and indirect. The valence top lies at k = (-0.40, 0.50, 0.25) in the calculated cell's axes with most weight on Ag d, and the conduction bottom at Γ with most on O s. Dots are calculated levels and lines join them in order of energy; only 16 bands round the valence top were kept, and any others lie in the grey areas. A ring marks the conduction bottom.

S1, an ordered state, has 16 atoms in the cell that was calculated.
Its relaxation, from the learned potential's structure, with the volume in Å³/atom, the pressure in GPa, the largest force in eV/Å and the energy in meV/atom above the last step's:
12.609 +1.00 0.475 +1.78
12.552 +0.11 0.165 +0.79
12.558 -0.08 0.150 +0.37
12.568 +0.02 0.044 +0.01
12.570 +0.04 0.021 +0.01
12.565 -0.05 0.018 0.00
Relaxed:
P1; a 5.644, b 5.759, c 6.718, α 104.7, β 103.5, γ 97.7
Zn 0.499 0.529 0.671
Zn 0.844 0.229 0.822
Zn 0.200 0.977 0.556
Ag 0.582 0.856 0.275
Ag 0.411 0.347 0.068
As 0.019 0.810 0.989
As 0.924 0.418 0.408
O 0.500 0.213 0.707
O 0.832 0.314 0.141
O 0.194 0.959 0.242
O 0.079 0.000 0.840
O 0.107 0.543 0.898
O 0.924 0.178 0.513
O 0.719 0.588 0.484
O 0.706 0.761 0.954
O 0.210 0.614 0.499
Zn has 4 or 5 O at 1.90–2.18 Å; Ag has 4 or 5 O at 2.32–2.80 Å; As has 4 O at 1.67–1.72 Å.
By those neighbours, the Zn polyhedra share corners and edges with one another and form sheets; the Ag polyhedra share corners with one another and form isolated groups; no two As share an anion. All the bonds between cations and anions together form a three-dimensional network.

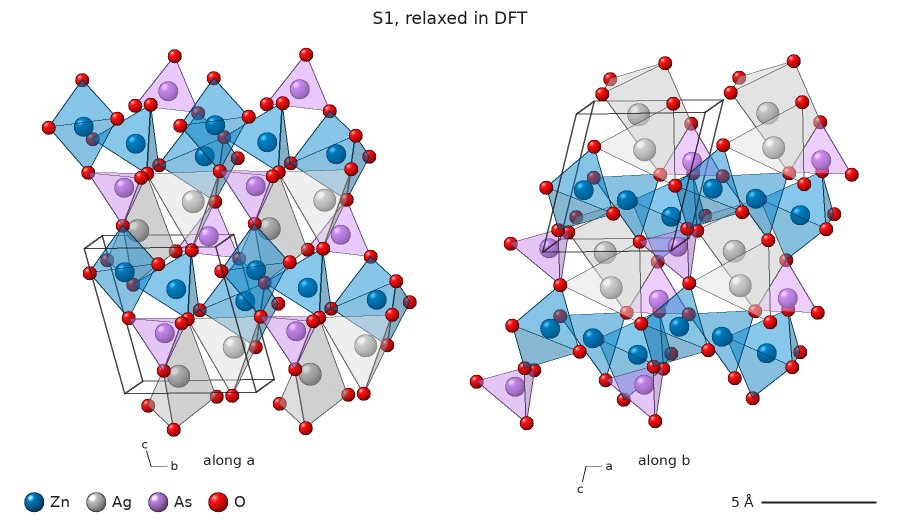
S1, relaxed in DFT, seen along a (left) and along b (right), with its conventional cell outlined. Polyhedra are drawn round Zn, Ag and As.

Volume 12.56 Å³/atom. Energy 0.0 meV/atom above DFT's lowest, where the learned potential had 0.0 above its own lowest of these.
On the final k-mesh, 4×4×4, the largest force is 0.016 eV/Å.
The gap is 1.26 eV, and the smallest direct one 1.36 eV.
The valence top lies at X, and is 51% Ag d and 44% O p. Its inverse masses along x, y and z are 0.10, 0.14 and 0.17 per electron mass.
The conduction bottom lies at Γ, and is 36% O s, 23% Zn s, 14% Ag s, 12% As s and 10% O p. Its inverse masses along x, y and z are 3.63, 3.53 and 3.29 per electron mass.
The relaxation and the bands in r²SCAN+rVV10 took 1366 s on 16 CPU cores (Intel(R) Xeon(R) Processor).
In our DFT code, on that code's own k-mesh, r²SCAN without rVV10 gives a gap of 1.34 eV and the hybrid with 25.4% exact exchange 3.67 eV. That share is 1/ε∞, with ε∞ = 3.94 from r²SCAN's linear response for this state. Adding the shift gives 3.59 eV.
The bands nearest the valence top, in eV from it:
Γ: -1.14 -1.02 -0.97 -0.71 -0.65 -0.59 -0.32 -0.10 1.26 4.80 5.30 6.20 6.43 6.97 7.15 7.40
X: -1.16 -1.07 -0.99 -0.88 -0.73 -0.55 -0.34 0.00 3.31 3.84 5.18 5.73 6.13 6.50 7.22 7.51
Y: -1.16 -1.04 -0.88 -0.80 -0.73 -0.54 -0.26 -0.08 3.66 3.88 5.29 5.84 6.52 6.81 6.92 7.43
Z: -1.17 -1.08 -0.90 -0.81 -0.64 -0.59 -0.33 -0.03 2.93 3.41 5.66 5.80 6.21 7.05 7.25 7.48
R_2: -1.05 -1.02 -0.88 -0.84 -0.69 -0.66 -0.40 -0.03 4.45 4.68 5.10 5.45 6.02 6.18 6.42 7.48
T_2: -1.04 -0.96 -0.88 -0.75 -0.65 -0.57 -0.30 -0.07 3.87 4.15 5.16 5.32 6.49 6.67 7.09 7.35
U_2: -1.12 -1.11 -0.87 -0.81 -0.69 -0.60 -0.30 -0.07 3.67 3.75 5.16 5.50 5.79 6.63 7.01 7.52
V_2: -1.15 -1.04 -0.94 -0.81 -0.72 -0.65 -0.33 -0.02 4.33 4.47 5.03 5.57 5.99 6.25 6.95 7.49
0.1 of the way from Γ to X: -1.14 -1.02 -0.98 -0.71 -0.65 -0.60 -0.32 -0.10 1.31 4.80 5.30 6.13 6.47 6.96 7.10 7.45
0.2 of the way from Γ to X: -1.15 -1.02 -1.01 -0.71 -0.66 -0.61 -0.32 -0.09 1.43 4.82 5.29 6.00 6.52 6.95 7.00 7.53
0.3 of the way from Γ to X: -1.15 -1.06 -1.00 -0.72 -0.68 -0.61 -0.32 -0.08 1.61 4.85 5.25 5.86 6.52 6.87 7.00 7.56
0.4 of the way from Γ to X: -1.16 -1.09 -0.99 -0.75 -0.70 -0.61 -0.32 -0.07 1.84 4.87 5.17 5.76 6.49 6.77 7.06 7.54
0.5 of the way from Γ to X: -1.16 -1.11 -0.98 -0.77 -0.73 -0.59 -0.32 -0.05 2.10 4.84 5.08 5.71 6.42 6.68 7.14 7.50
0.6 of the way from Γ to X: -1.16 -1.11 -0.97 -0.79 -0.75 -0.58 -0.32 -0.04 2.37 4.69 5.07 5.70 6.34 6.62 7.21 7.46
0.7 of the way from Γ to X: -1.16 -1.10 -0.97 -0.82 -0.75 -0.57 -0.33 -0.02 2.65 4.46 5.10 5.71 6.26 6.57 7.24 7.46
0.8 of the way from Γ to X: -1.16 -1.09 -0.98 -0.85 -0.74 -0.56 -0.33 -0.01 2.92 4.21 5.14 5.72 6.19 6.53 7.24 7.48
0.9 of the way from Γ to X: -1.16 -1.08 -0.99 -0.87 -0.73 -0.55 -0.34 0.00 3.18 3.97 5.17 5.72 6.14 6.51 7.23 7.50
0.1 of the way from Y to Γ: -1.16 -1.04 -0.88 -0.79 -0.73 -0.54 -0.26 -0.09 3.44 4.09 5.29 5.85 6.47 6.81 6.95 7.44
0.2 of the way from Y to Γ: -1.16 -1.03 -0.88 -0.78 -0.73 -0.55 -0.27 -0.09 3.12 4.36 5.30 5.87 6.38 6.81 7.01 7.48
0.3 of the way from Y to Γ: -1.15 -1.03 -0.88 -0.77 -0.73 -0.56 -0.29 -0.09 2.80 4.57 5.32 5.91 6.29 6.80 7.08 7.54
0.4 of the way from Y to Γ: -1.15 -1.02 -0.89 -0.75 -0.72 -0.58 -0.30 -0.09 2.48 4.72 5.36 5.94 6.24 6.77 7.12 7.59
0.5 of the way from Y to Γ: -1.15 -1.01 -0.91 -0.74 -0.71 -0.59 -0.32 -0.10 2.18 4.80 5.40 5.95 6.28 6.74 7.15 7.61
0.6 of the way from Y to Γ: -1.15 -1.00 -0.92 -0.73 -0.69 -0.61 -0.33 -0.10 1.90 4.82 5.42 5.97 6.39 6.70 7.16 7.60
0.7 of the way from Y to Γ: -1.14 -1.00 -0.94 -0.73 -0.67 -0.61 -0.33 -0.10 1.65 4.82 5.39 6.02 6.51 6.68 7.16 7.57
0.8 of the way from Y to Γ: -1.14 -1.01 -0.96 -0.72 -0.66 -0.61 -0.33 -0.10 1.45 4.81 5.35 6.10 6.51 6.78 7.15 7.51
0.9 of the way from Y to Γ: -1.14 -1.02 -0.96 -0.71 -0.65 -0.60 -0.32 -0.10 1.31 4.80 5.31 6.17 6.46 6.91 7.15 7.44
0.1 of the way from Γ to Z: -1.14 -1.02 -0.97 -0.71 -0.65 -0.59 -0.32 -0.10 1.29 4.77 5.32 6.19 6.43 6.94 7.15 7.43
0.2 of the way from Γ to Z: -1.14 -1.03 -0.99 -0.70 -0.66 -0.60 -0.31 -0.10 1.39 4.70 5.35 6.15 6.43 6.89 7.16 7.51
0.3 of the way from Γ to Z: -1.14 -1.04 -0.99 -0.70 -0.66 -0.60 -0.32 -0.09 1.53 4.59 5.41 6.09 6.42 6.85 7.17 7.59
0.4 of the way from Γ to Z: -1.14 -1.06 -0.98 -0.71 -0.65 -0.61 -0.32 -0.08 1.71 4.46 5.47 6.02 6.39 6.84 7.18 7.64
0.5 of the way from Γ to Z: -1.13 -1.08 -0.96 -0.73 -0.64 -0.61 -0.32 -0.07 1.92 4.30 5.53 5.95 6.35 6.86 7.20 7.64
0.6 of the way from Γ to Z: -1.13 -1.09 -0.94 -0.75 -0.64 -0.61 -0.33 -0.06 2.14 4.11 5.59 5.88 6.31 6.90 7.21 7.62
0.7 of the way from Γ to Z: -1.14 -1.09 -0.91 -0.78 -0.64 -0.60 -0.33 -0.05 2.37 3.91 5.64 5.82 6.27 6.95 7.22 7.58
0.8 of the way from Γ to Z: -1.15 -1.08 -0.90 -0.80 -0.64 -0.59 -0.33 -0.04 2.61 3.71 5.67 5.79 6.24 7.00 7.23 7.54
0.9 of the way from Γ to Z: -1.16 -1.08 -0.90 -0.80 -0.64 -0.59 -0.33 -0.04 2.82 3.51 5.67 5.79 6.22 7.04 7.24 7.50
0.1 of the way from R_2 to Γ: -1.06 -1.02 -0.89 -0.84 -0.69 -0.64 -0.39 -0.04 4.35 4.69 5.00 5.60 6.03 6.20 6.43 7.45
0.2 of the way from R_2 to Γ: -1.09 -1.01 -0.91 -0.82 -0.69 -0.61 -0.37 -0.04 4.07 4.72 4.95 5.80 6.05 6.25 6.49 7.38
0.3 of the way from R_2 to Γ: -1.12 -1.01 -0.93 -0.81 -0.69 -0.61 -0.33 -0.05 3.68 4.78 4.97 5.87 6.14 6.29 6.64 7.32
0.4 of the way from R_2 to Γ: -1.14 -1.02 -0.93 -0.80 -0.69 -0.61 -0.30 -0.06 3.25 4.85 5.02 5.84 6.26 6.35 6.84 7.30
0.5 of the way from R_2 to Γ: -1.17 -1.03 -0.94 -0.78 -0.68 -0.63 -0.28 -0.07 2.80 4.93 5.07 5.80 6.36 6.45 7.03 7.32
0.6 of the way from R_2 to Γ: -1.17 -1.04 -0.96 -0.76 -0.68 -0.65 -0.28 -0.07 2.37 4.94 5.16 5.80 6.42 6.58 7.12 7.42
0.7 of the way from R_2 to Γ: -1.16 -1.04 -0.98 -0.73 -0.69 -0.64 -0.29 -0.08 1.96 4.90 5.25 5.85 6.48 6.72 7.12 7.54
0.8 of the way from R_2 to Γ: -1.14 -1.03 -0.99 -0.72 -0.68 -0.62 -0.31 -0.09 1.61 4.85 5.30 5.96 6.51 6.85 7.08 7.59
0.9 of the way from R_2 to Γ: -1.13 -1.02 -0.98 -0.71 -0.65 -0.60 -0.32 -0.10 1.36 4.81 5.30 6.11 6.48 6.94 7.10 7.48
0.1 of the way from Γ to T_2: -1.13 -1.03 -0.98 -0.71 -0.65 -0.59 -0.32 -0.10 1.32 4.80 5.30 6.19 6.42 6.96 7.15 7.41
0.2 of the way from Γ to T_2: -1.13 -1.03 -0.99 -0.71 -0.66 -0.58 -0.32 -0.08 1.47 4.80 5.30 6.16 6.41 6.93 7.15 7.42
0.3 of the way from Γ to T_2: -1.14 -1.03 -1.00 -0.72 -0.66 -0.57 -0.32 -0.07 1.70 4.81 5.29 6.10 6.40 6.88 7.16 7.43
0.4 of the way from Γ to T_2: -1.16 -1.02 -0.98 -0.73 -0.67 -0.57 -0.32 -0.06 1.98 4.81 5.26 6.00 6.40 6.83 7.17 7.41
0.5 of the way from Γ to T_2: -1.17 -1.00 -0.96 -0.74 -0.67 -0.57 -0.31 -0.05 2.30 4.83 5.20 5.88 6.42 6.79 7.20 7.37
0.6 of the way from Γ to T_2: -1.16 -0.98 -0.93 -0.75 -0.66 -0.58 -0.30 -0.05 2.63 4.83 5.10 5.74 6.44 6.74 7.22 7.33
0.7 of the way from Γ to T_2: -1.13 -0.96 -0.91 -0.76 -0.65 -0.58 -0.30 -0.05 2.98 4.77 5.04 5.61 6.46 6.71 7.19 7.32
0.8 of the way from Γ to T_2: -1.09 -0.95 -0.90 -0.76 -0.64 -0.58 -0.30 -0.06 3.32 4.59 5.06 5.48 6.48 6.68 7.14 7.34
0.9 of the way from Γ to T_2: -1.06 -0.96 -0.89 -0.75 -0.65 -0.57 -0.30 -0.07 3.65 4.34 5.11 5.38 6.49 6.67 7.10 7.35
0.1 of the way from U_2 to Γ: -1.13 -1.11 -0.88 -0.82 -0.69 -0.60 -0.30 -0.07 3.44 3.96 5.15 5.52 5.82 6.63 7.02 7.52
0.2 of the way from U_2 to Γ: -1.15 -1.10 -0.89 -0.82 -0.69 -0.61 -0.29 -0.07 3.15 4.18 5.14 5.59 5.89 6.64 7.03 7.53
0.3 of the way from U_2 to Γ: -1.16 -1.10 -0.92 -0.82 -0.69 -0.62 -0.29 -0.07 2.84 4.36 5.15 5.66 6.01 6.63 7.06 7.55
0.4 of the way from U_2 to Γ: -1.15 -1.10 -0.94 -0.81 -0.70 -0.64 -0.29 -0.07 2.54 4.49 5.18 5.74 6.16 6.60 7.10 7.60
0.5 of the way from U_2 to Γ: -1.13 -1.10 -0.97 -0.79 -0.70 -0.64 -0.30 -0.07 2.24 4.59 5.24 5.83 6.29 6.59 7.15 7.60
0.6 of the way from U_2 to Γ: -1.14 -1.08 -0.98 -0.76 -0.71 -0.64 -0.31 -0.08 1.95 4.66 5.30 5.92 6.34 6.65 7.20 7.54
0.7 of the way from U_2 to Γ: -1.14 -1.05 -0.98 -0.72 -0.70 -0.64 -0.31 -0.08 1.69 4.71 5.34 6.01 6.36 6.74 7.23 7.49
0.8 of the way from U_2 to Γ: -1.14 -1.02 -0.99 -0.71 -0.67 -0.64 -0.32 -0.09 1.47 4.75 5.33 6.11 6.39 6.83 7.23 7.46
0.9 of the way from U_2 to Γ: -1.14 -1.02 -0.98 -0.71 -0.65 -0.61 -0.32 -0.10 1.32 4.79 5.31 6.18 6.42 6.92 7.19 7.42
0.1 of the way from Γ to V_2: -1.14 -1.01 -0.98 -0.71 -0.65 -0.60 -0.32 -0.10 1.34 4.81 5.31 6.18 6.42 6.90 7.19 7.39
0.2 of the way from Γ to V_2: -1.16 -1.01 -0.98 -0.73 -0.67 -0.60 -0.34 -0.08 1.54 4.83 5.32 6.11 6.37 6.79 7.20 7.36
0.3 of the way from Γ to V_2: -1.16 -1.04 -0.96 -0.79 -0.67 -0.59 -0.35 -0.07 1.82 4.87 5.34 6.01 6.30 6.72 7.13 7.34
0.4 of the way from Γ to V_2: -1.15 -1.07 -0.94 -0.83 -0.67 -0.59 -0.36 -0.06 2.17 4.91 5.35 5.88 6.22 6.71 7.00 7.34
0.5 of the way from Γ to V_2: -1.15 -1.08 -0.94 -0.83 -0.67 -0.60 -0.35 -0.04 2.54 4.93 5.35 5.74 6.17 6.72 6.84 7.36
0.6 of the way from Γ to V_2: -1.15 -1.08 -0.95 -0.82 -0.69 -0.60 -0.35 -0.03 2.93 4.93 5.33 5.64 6.13 6.63 6.79 7.41
0.7 of the way from Γ to V_2: -1.15 -1.07 -0.95 -0.81 -0.70 -0.61 -0.34 -0.03 3.32 4.90 5.24 5.59 6.09 6.46 6.83 7.49
0.8 of the way from Γ to V_2: -1.15 -1.05 -0.95 -0.80 -0.71 -0.63 -0.33 -0.02 3.71 4.82 5.13 5.57 6.05 6.34 6.89 7.53
0.9 of the way from Γ to V_2: -1.15 -1.04 -0.94 -0.81 -0.72 -0.64 -0.33 -0.02 4.07 4.67 5.05 5.57 6.01 6.27 6.93 7.51
The density of states per eV and atom, smeared by 0.1 eV, against the energy in eV from the valence top. An orbital's share counts only what lies in the atoms' spheres. Energies with no states are left out. Columns: total, O p, Zn p, Zn d, As p, Ag d.
-7.2: 0.12 0.05 0.00 0.02 0.02 0.00
-7.0: 0.47 0.21 0.00 0.07 0.08 0.00
-6.8: 0.49 0.21 0.01 0.08 0.08 0.00
-6.6: 0.73 0.30 0.01 0.15 0.12 0.01
-6.4: 0.94 0.37 0.01 0.23 0.15 0.01
-6.2: 0.69 0.27 0.01 0.19 0.10 0.01
-6.0: 0.63 0.21 0.01 0.26 0.06 0.00
-5.8: 0.76 0.21 0.01 0.41 0.03 0.00
-5.6: 0.67 0.15 0.01 0.41 0.01 0.00
-5.4: 1.03 0.22 0.01 0.63 0.01 0.01
-5.2: 1.32 0.26 0.01 0.85 0.02 0.01
-5.0: 1.30 0.20 0.01 0.91 0.01 0.01
-4.8: 1.46 0.18 0.01 1.10 0.02 0.02
-4.6: 1.07 0.15 0.01 0.76 0.03 0.02
-4.4: 0.88 0.17 0.01 0.53 0.03 0.02
-4.2: 0.68 0.17 0.01 0.34 0.03 0.02
-4.0: 0.64 0.20 0.01 0.24 0.02 0.03
-3.8: 0.83 0.30 0.01 0.25 0.02 0.05
-3.6: 0.98 0.38 0.01 0.24 0.02 0.09
-3.4: 0.96 0.41 0.01 0.18 0.01 0.11
-3.2: 0.76 0.33 0.01 0.12 0.01 0.10
-3.0: 0.71 0.31 0.01 0.11 0.01 0.10
-2.8: 0.81 0.35 0.01 0.12 0.01 0.13
-2.6: 0.78 0.34 0.01 0.10 0.01 0.15
-2.4: 0.88 0.36 0.01 0.10 0.01 0.21
-2.2: 0.92 0.38 0.01 0.09 0.01 0.24
-2.0: 0.87 0.37 0.01 0.09 0.01 0.22
-1.8: 1.06 0.42 0.01 0.11 0.01 0.32
-1.6: 1.09 0.37 0.01 0.10 0.01 0.42
-1.4: 1.14 0.33 0.01 0.09 0.01 0.52
-1.2: 1.12 0.35 0.02 0.09 0.01 0.48
-1.0: 1.11 0.38 0.02 0.09 0.00 0.46
-0.8: 1.15 0.35 0.01 0.06 0.00 0.57
-0.6: 0.89 0.27 0.01 0.04 0.00 0.45
-0.4: 0.43 0.13 0.00 0.01 0.00 0.23
-0.2: 0.42 0.14 0.00 0.01 0.00 0.21
0.0: 0.43 0.16 0.00 0.01 0.00 0.20
0.2: 0.02 0.01 0.00 0.00 0.00 0.01
1.2: 0.01 0.00 0.00 0.00 0.00 0.00
1.8: 0.01 0.00 0.00 0.00 0.00 0.00
2.0: 0.02 0.00 0.00 0.00 0.00 0.00
2.2: 0.05 0.01 0.00 0.00 0.00 0.00
2.4: 0.02 0.00 0.00 0.00 0.00 0.00
2.6: 0.02 0.00 0.00 0.00 0.00 0.00
2.8: 0.06 0.01 0.00 0.00 0.00 0.00
3.0: 0.07 0.02 0.00 0.00 0.00 0.00
3.2: 0.04 0.01 0.00 0.00 0.00 0.00
3.4: 0.05 0.01 0.00 0.00 0.00 0.00
3.6: 0.09 0.02 0.00 0.00 0.00 0.00
3.8: 0.11 0.03 0.00 0.00 0.00 0.00
4.0: 0.11 0.03 0.00 0.00 0.00 0.00
4.2: 0.15 0.04 0.00 0.00 0.00 0.00
4.4: 0.18 0.05 0.00 0.00 0.00 0.00
4.6: 0.11 0.03 0.00 0.00 0.00 0.00
4.8: 0.12 0.03 0.00 0.00 0.00 0.00
5.0: 0.28 0.07 0.01 0.00 0.01 0.00
5.2: 0.28 0.07 0.01 0.00 0.01 0.00
5.4: 0.17 0.04 0.00 0.00 0.01 0.00
5.6: 0.26 0.06 0.01 0.00 0.01 0.00
5.8: 0.29 0.06 0.01 0.00 0.01 0.00
6.0: 0.24 0.05 0.01 0.00 0.01 0.00
6.2: 0.22 0.04 0.01 0.00 0.01 0.00
6.4: 0.28 0.05 0.01 0.00 0.02 0.00
6.6: 0.34 0.06 0.01 0.00 0.03 0.00
6.8: 0.28 0.05 0.01 0.00 0.02 0.00
7.0: 0.27 0.05 0.01 0.00 0.02 0.00
7.2: 0.30 0.05 0.01 0.00 0.03 0.00
7.4: 0.35 0.07 0.01 0.00 0.04 0.00
7.6: 0.36 0.08 0.01 0.00 0.04 0.00
7.8: 0.35 0.08 0.01 0.00 0.04 0.00
8.0: 0.34 0.07 0.02 0.00 0.04 0.00
8.2: 0.38 0.08 0.02 0.00 0.04 0.00
8.4: 0.40 0.08 0.02 0.01 0.05 0.00
8.6: 0.46 0.10 0.02 0.01 0.06 0.00
8.8: 0.40 0.08 0.02 0.01 0.05 0.00
9.0: 0.35 0.08 0.01 0.00 0.05 0.00
9.2: 0.46 0.10 0.02 0.01 0.06 0.00
9.4: 0.50 0.11 0.03 0.01 0.06 0.00
9.6: 0.49 0.10 0.03 0.01 0.05 0.00
9.8: 0.43 0.08 0.03 0.01 0.05 0.00
10.0: 0.39 0.07 0.03 0.01 0.04 0.00
10.2: 0.40 0.08 0.03 0.01 0.03 0.00
10.4: 0.36 0.06 0.03 0.01 0.03 0.00
10.6: 0.34 0.06 0.03 0.01 0.02 0.00
10.8: 0.30 0.05 0.02 0.01 0.02 0.00
11.0: 0.32 0.06 0.03 0.01 0.02 0.00
11.2: 0.40 0.06 0.03 0.01 0.02 0.00
11.4: 0.27 0.04 0.03 0.01 0.02 0.00
11.6: 0.15 0.02 0.02 0.00 0.01 0.00
11.8: 0.21 0.03 0.03 0.00 0.01 0.00
12.0: 0.33 0.04 0.05 0.01 0.01 0.00
12.2: 0.41 0.05 0.05 0.01 0.01 0.01
12.4: 0.28 0.04 0.04 0.01 0.01 0.00
12.6: 0.32 0.04 0.04 0.01 0.01 0.00
12.8: 0.36 0.05 0.05 0.01 0.01 0.00
13.0: 0.29 0.03 0.04 0.01 0.01 0.00
13.2: 0.29 0.03 0.04 0.01 0.01 0.00
13.4: 0.36 0.04 0.05 0.01 0.01 0.01
13.6: 0.39 0.04 0.05 0.01 0.01 0.01
13.8: 0.35 0.03 0.05 0.01 0.01 0.01
14.0: 0.39 0.04 0.05 0.01 0.02 0.01

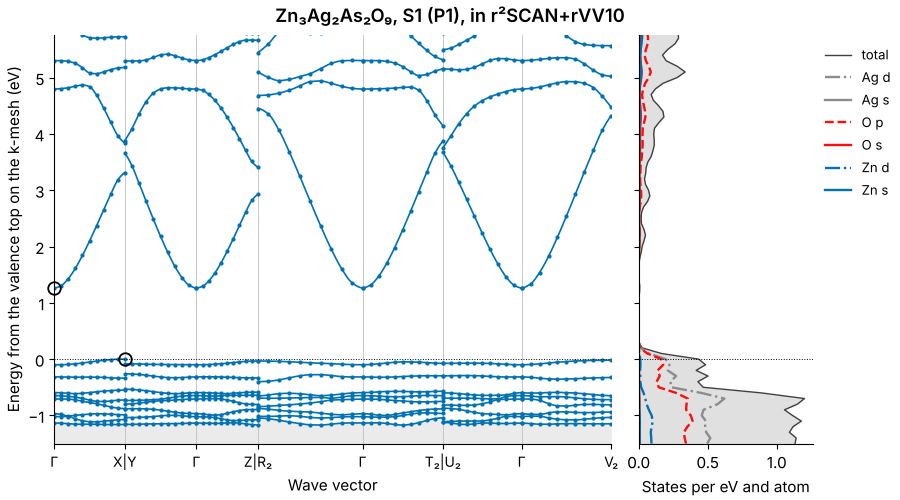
Bands and density of states of S1, in its cell of 16 atoms. The gap is 1.26 eV and indirect. The valence top lies at X with most weight on Ag d, and the conduction bottom at Γ with most on O s. Dots are calculated levels and lines join them in order of energy; only 16 bands round the valence top were kept, and any others lie in the grey areas. Rings mark the band edges.

S13, an ordered state, has 64 atoms in the cell that was calculated.
Its relaxation, from the learned potential's structure, with the volume in Å³/atom, the pressure in GPa, the largest force in eV/Å and the energy in meV/atom above the last step's:
13.044 +0.98 0.477 +2.87
12.785 +2.42 0.462 +3.06
12.988 +0.44 0.275 +0.94
12.887 +0.01 0.295 +0.69
12.897 +0.02 0.121 +0.19
12.942 -0.02 0.130 +0.29
12.945 -0.05 0.047 +0.06
12.930 -0.01 0.089 +0.08
12.923 +0.02 0.024 0.00
Relaxed:
P1; a 5.540, b 10.132, c 14.760, α 90.2, β 93.5, γ 90.0
Zn 0.738 0.686 0.881
Zn 0.153 0.342 0.370
Zn 0.135 0.836 0.129
Zn 0.695 0.182 0.617
Zn 0.285 0.670 0.753
Zn 0.617 0.340 0.249
Zn 0.634 0.843 0.246
Zn 0.144 0.173 0.745
Zn 0.280 0.598 0.248
Zn 0.606 0.410 0.767
Zn 0.818 0.917 0.741
Zn 0.274 0.100 0.253
Ag 0.258 0.891 0.383
Ag 0.127 0.379 0.122
Ag 0.789 0.604 0.643
Ag 0.655 0.110 0.870
Ag 0.761 0.840 0.508
Ag 0.258 0.163 0.011
Ag 0.355 0.658 0.494
Ag 0.641 0.343 0.993
As 0.708 0.605 0.109
As 0.775 0.098 0.394
As 0.207 0.899 0.904
As 0.240 0.400 0.597
As 0.114 0.421 0.875
As 0.307 0.916 0.631
As 0.773 0.095 0.125
As 0.827 0.591 0.376
O 0.081 0.579 0.842
O 0.824 0.428 0.348
O 0.798 0.931 0.145
O 0.337 0.077 0.655
O 0.605 0.597 0.773
O 0.295 0.409 0.264
O 0.304 0.912 0.236
O 0.821 0.103 0.730
O 0.301 0.330 0.810
O 0.603 0.672 0.315
O 0.975 0.179 0.195
O 0.119 0.832 0.699
O 0.581 0.840 0.652
O 0.844 0.341 0.857
O 0.099 0.656 0.355
O 0.499 0.162 0.148
O 0.555 0.183 0.331
O 0.962 0.673 0.162
O 0.022 0.302 0.633
O 0.414 0.800 0.861
O 0.832 0.129 0.017
O 0.192 0.882 0.525
O 0.230 0.410 0.982
O 0.780 0.609 0.487
O 0.701 0.444 0.141
O 0.207 0.558 0.635
O 0.241 0.056 0.864
O 0.778 0.939 0.357
O 0.916 0.855 0.868
O 0.058 0.157 0.381
O 0.457 0.684 0.143
O 0.518 0.346 0.643
O 0.272 0.412 0.485
O 0.727 0.599 0.996
O 0.705 0.090 0.503
O 0.236 0.910 0.018
Zn has 4 or 5 O at 1.90–2.29 Å (uncounted ones from 2.35); Ag has 3 to 5 O at 2.16–2.66 Å (uncounted ones from 2.71); As has 4 O at 1.67–1.73 Å.
By those neighbours, the Zn polyhedra share corners and edges with one another and form sheets; the Ag polyhedra share corners and edges with one another and form chains; no two As share an anion. All the bonds between cations and anions together form a three-dimensional network.

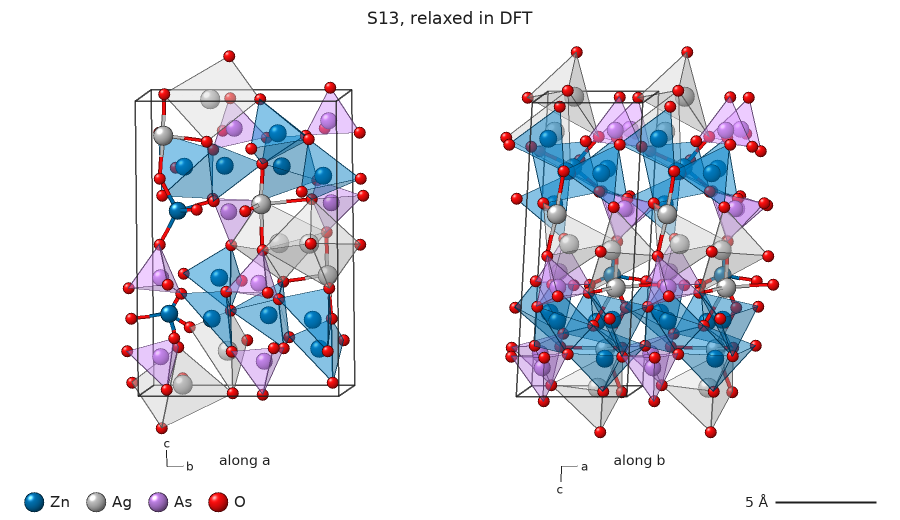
S13, relaxed in DFT, seen along a (left) and along b (right), with its conventional cell outlined. Polyhedra are drawn round Zn, Ag and As where four to nine neighbours enclose it.

Volume 12.92 Å³/atom. Energy +10.2 meV/atom above DFT's lowest, where the learned potential had +8.1 above its own lowest of these.
On the final k-mesh, 4×3×2, the largest force is 0.024 eV/Å.
The gap is 1.01 eV, and the smallest direct one 1.33 eV.
The valence top lies at k = (0.500, 0.000, 0.500) in the calculated cell's axes, and is 57% Ag d and 35% O p. Its inverse masses along x, y and z are 0.71, 0.03 and 0.03 per electron mass.
The conduction bottom lies at k = (0.000, 0.000, 0.000) in the calculated cell's axes, and is 32% O s, 22% Zn s, 12% O p, 11% As s and 11% Ag s. Its inverse masses along x, y and z are 3.00, 2.98 and 3.52 per electron mass.
The relaxation and the bands in r²SCAN+rVV10 took 11397 s on 16 CPU cores (AMD EPYC).
In our DFT code, on that code's own k-mesh, r²SCAN without rVV10 gives a gap of 1.17 eV and the hybrid with 25.4% exact exchange 3.40 eV. That share is 1/ε∞, with ε∞ = 3.94 from r²SCAN's linear response for S1, since this one's own ε∞ wasn't calculated. Adding the shift gives 3.24 eV.
The density of states per eV and atom, smeared by 0.1 eV, against the energy in eV from the valence top. An orbital's share counts only what lies in the atoms' spheres. Energies with no states are left out. Columns: total, O p, Zn d, As p, Ag d.
-7.6: 0.07 0.03 0.01 0.01 0.00
-7.4: 0.33 0.14 0.04 0.06 0.00
-7.2: 0.66 0.28 0.11 0.11 0.00
-7.0: 0.68 0.28 0.15 0.11 0.00
-6.8: 0.76 0.31 0.19 0.12 0.01
-6.6: 0.66 0.26 0.17 0.10 0.01
-6.4: 0.60 0.21 0.20 0.07 0.01
-6.2: 0.76 0.20 0.41 0.03 0.01
-6.0: 0.96 0.23 0.57 0.02 0.01
-5.8: 1.00 0.22 0.61 0.02 0.01
-5.6: 0.99 0.19 0.64 0.02 0.01
-5.4: 1.09 0.18 0.75 0.02 0.01
-5.2: 1.41 0.17 1.08 0.02 0.01
-5.0: 1.27 0.15 0.95 0.02 0.02
-4.8: 0.99 0.17 0.63 0.03 0.02
-4.6: 0.89 0.19 0.48 0.03 0.03
-4.4: 0.74 0.22 0.28 0.02 0.05
-4.2: 0.82 0.29 0.23 0.02 0.07
-4.0: 0.81 0.32 0.18 0.01 0.08
-3.8: 0.75 0.32 0.14 0.01 0.08
-3.6: 0.82 0.36 0.13 0.01 0.11
-3.4: 0.75 0.33 0.11 0.01 0.11
-3.2: 0.75 0.33 0.10 0.01 0.12
-3.0: 0.92 0.40 0.12 0.01 0.17
-2.8: 0.99 0.42 0.12 0.01 0.21
-2.6: 1.01 0.42 0.11 0.01 0.24
-2.4: 1.02 0.42 0.11 0.01 0.27
-2.2: 1.09 0.43 0.11 0.01 0.33
-2.0: 1.12 0.42 0.09 0.01 0.39
-1.8: 1.14 0.37 0.08 0.00 0.49
-1.6: 0.97 0.32 0.07 0.00 0.42
-1.4: 0.87 0.29 0.06 0.00 0.38
-1.2: 0.90 0.28 0.06 0.00 0.42
-1.0: 0.73 0.22 0.04 0.00 0.36
-0.8: 0.65 0.20 0.02 0.00 0.33
-0.6: 0.52 0.17 0.01 0.00 0.26
-0.4: 0.46 0.15 0.01 0.00 0.23
-0.2: 0.25 0.08 0.01 0.00 0.12
0.0: 0.06 0.02 0.00 0.00 0.03
1.0: 0.01 0.00 0.00 0.00 0.00
1.4: 0.01 0.00 0.00 0.00 0.00
1.6: 0.02 0.00 0.00 0.00 0.00
1.8: 0.03 0.00 0.00 0.00 0.00
2.0: 0.04 0.01 0.00 0.00 0.00
2.2: 0.05 0.01 0.00 0.00 0.00
2.4: 0.04 0.01 0.00 0.00 0.00
2.6: 0.04 0.01 0.00 0.00 0.00
2.8: 0.04 0.01 0.00 0.00 0.00
3.0: 0.05 0.01 0.00 0.00 0.00
3.2: 0.12 0.03 0.00 0.00 0.00
3.4: 0.11 0.03 0.00 0.00 0.00
3.6: 0.09 0.02 0.00 0.00 0.00
3.8: 0.10 0.03 0.00 0.00 0.00
4.0: 0.13 0.03 0.00 0.00 0.00
4.2: 0.15 0.04 0.00 0.00 0.00
4.4: 0.20 0.05 0.00 0.00 0.00
4.6: 0.22 0.06 0.00 0.01 0.00
4.8: 0.16 0.04 0.00 0.00 0.00
5.0: 0.21 0.05 0.00 0.01 0.00
5.2: 0.24 0.06 0.00 0.01 0.00
5.4: 0.19 0.04 0.00 0.01 0.00
5.6: 0.27 0.05 0.00 0.02 0.00
5.8: 0.30 0.06 0.00 0.02 0.00
6.0: 0.27 0.05 0.00 0.02 0.00
6.2: 0.29 0.06 0.00 0.02 0.00
6.4: 0.29 0.06 0.00 0.02 0.00
6.6: 0.33 0.07 0.00 0.03 0.00
6.8: 0.35 0.07 0.00 0.03 0.00
7.0: 0.33 0.07 0.00 0.03 0.00
7.2: 0.38 0.07 0.00 0.03 0.00
7.4: 0.42 0.08 0.00 0.04 0.00
7.6: 0.41 0.08 0.00 0.04 0.00
7.8: 0.44 0.09 0.00 0.05 0.00
8.0: 0.41 0.08 0.00 0.04 0.00
8.2: 0.36 0.08 0.00 0.04 0.00
8.4: 0.43 0.09 0.01 0.05 0.00
8.6: 0.40 0.09 0.01 0.04 0.00
8.8: 0.42 0.09 0.01 0.05 0.00
9.0: 0.42 0.09 0.01 0.05 0.00
9.2: 0.37 0.07 0.01 0.04 0.00
9.4: 0.36 0.07 0.01 0.04 0.00
9.6: 0.35 0.06 0.01 0.03 0.00
9.8: 0.32 0.05 0.01 0.03 0.00
10.0: 0.34 0.06 0.01 0.03 0.00

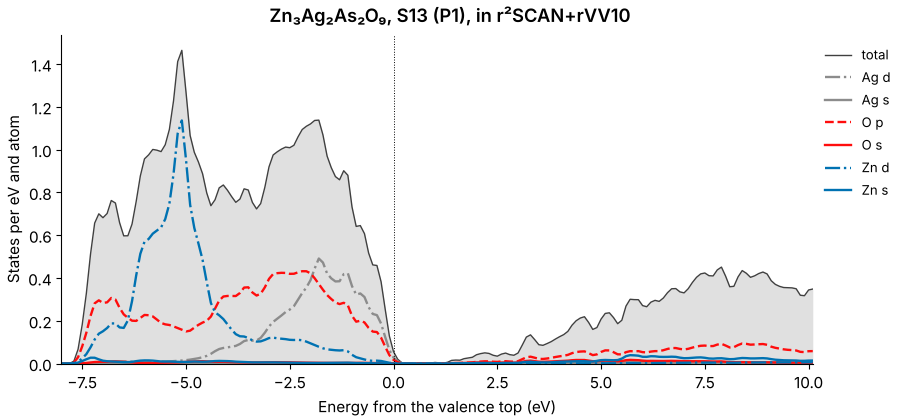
Density of states of S13, smeared by 0.1 eV. The gap on the k-mesh is 1.01 eV. The valence top has most weight on Ag d, and the conduction bottom on O s. No bands along a path were calculated for this cell of 64 atoms.

S16, an ordered state, has 16 atoms in the cell that was calculated.
Its relaxation, from the learned potential's structure, with the volume in Å³/atom, the pressure in GPa, the largest force in eV/Å and the energy in meV/atom above the last step's:
13.266 +0.95 0.420 +2.26
13.191 -0.06 0.104 +0.53
13.194 -0.22 0.174 +1.02
13.207 +0.06 0.060 +0.12
13.194 0.00 0.022 +0.01
13.187 -0.04 0.019 0.00
Relaxed:
P1; a 5.305, b 6.195, c 6.682, α 76.2, β 88.5, γ 81.6
Zn 0.763 0.679 0.821
Zn 0.254 0.819 0.029
Zn 0.833 0.179 0.670
Ag 0.242 0.822 0.537
Ag 0.337 0.259 0.377
As 0.291 0.310 0.881
As 0.792 0.637 0.323
O 0.110 0.652 0.287
O 0.430 0.531 0.901
O 0.763 0.360 0.388
O 0.640 0.762 0.097
O 0.250 0.126 0.105
O 0.461 0.165 0.724
O 0.993 0.407 0.775
O 0.009 0.894 0.801
O 0.678 0.775 0.506
Zn has 4 or 5 O at 1.89–2.23 Å; Ag has 3 or 4 O at 2.22–2.49 Å; As has 4 O at 1.68–1.71 Å.
By those neighbours, the Zn polyhedra share corners and edges with one another and form sheets; the Ag polyhedra share corners with one another and form isolated groups; no two As share an anion. All the bonds between cations and anions together form a three-dimensional network.

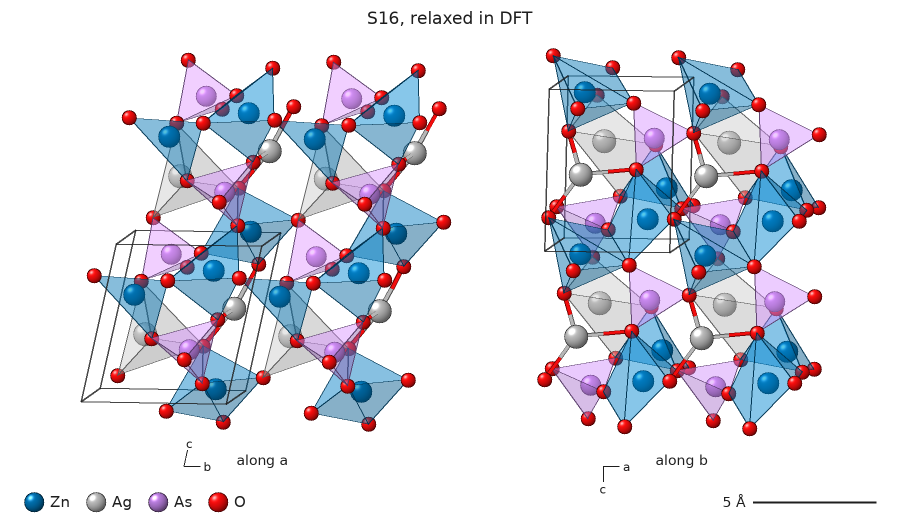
S16, relaxed in DFT, seen along a (left) and along b (right), with its conventional cell outlined. Polyhedra are drawn round Zn, Ag and As where four to nine neighbours enclose it.

Volume 13.19 Å³/atom. Energy +12.2 meV/atom above DFT's lowest, where the learned potential had +8.9 above its own lowest of these.
On the final k-mesh, 5×4×4, the largest force is 0.018 eV/Å.
The gap is 1.18 eV, and direct to within 0.005 eV.
The valence top lies at Γ, and is 51% Ag d, 41% O p and 5% Zn d. Its inverse masses along x, y and z are 0.22, 0.32 and 0.51 per electron mass.
The conduction bottom lies at Γ, and is 32% O s, 24% Zn s, 11% As s, 11% O p and 10% Ag d. Its inverse masses along x, y and z are 3.19, 2.93 and 3.41 per electron mass.
The relaxation and the bands in r²SCAN+rVV10 took 1307 s on 16 CPU cores (AMD EPYC).
In our DFT code, on that code's own k-mesh, r²SCAN without rVV10 gives a gap of 1.26 eV and the hybrid with 25.4% exact exchange 3.51 eV. That share is 1/ε∞, with ε∞ = 3.94 from r²SCAN's linear response for S1, since this one's own ε∞ wasn't calculated. Adding the shift gives 3.43 eV.
The bands nearest the valence top, in eV from it:
Γ: -1.42 -1.36 -1.19 -0.95 -0.92 -0.76 -0.65 0.00 1.18 4.86 5.17 6.11 6.21 6.43 6.82 7.01
X: -1.43 -1.37 -1.14 -0.97 -0.80 -0.52 -0.35 -0.10 3.27 3.72 5.34 5.83 5.88 6.17 6.70 7.06
Y: -1.34 -1.27 -1.08 -1.00 -0.87 -0.68 -0.52 -0.14 2.93 3.20 5.16 6.14 6.27 6.54 6.75 7.17
Z: -1.36 -1.31 -1.24 -1.05 -1.01 -0.70 -0.62 -0.04 3.08 3.14 5.10 5.35 6.35 6.71 6.87 7.06
R_2: -1.38 -1.20 -1.14 -1.09 -0.66 -0.49 -0.33 -0.18 4.09 4.68 5.04 5.31 5.69 5.83 6.61 6.73
T_2: -1.36 -1.33 -1.19 -1.02 -0.94 -0.68 -0.35 -0.18 3.60 3.74 4.25 5.29 6.15 6.81 6.94 7.27
U_2: -1.39 -1.34 -1.23 -1.09 -0.65 -0.59 -0.39 -0.14 3.65 4.41 4.79 5.36 5.65 6.32 6.61 6.95
V_2: -1.25 -1.20 -1.03 -0.98 -0.72 -0.52 -0.29 -0.18 4.00 4.24 4.35 5.48 5.62 6.38 6.70 7.07
0.25 of the way from Γ to X: -1.41 -1.36 -1.14 -0.99 -0.89 -0.73 -0.64 -0.02 1.43 4.83 5.16 6.07 6.14 6.44 6.76 6.99
0.5 of the way from Γ to X: -1.41 -1.35 -1.12 -0.99 -0.83 -0.67 -0.54 -0.06 2.02 4.62 5.22 5.88 6.11 6.39 6.68 6.91
0.75 of the way from Γ to X: -1.42 -1.36 -1.13 -0.98 -0.80 -0.57 -0.40 -0.09 2.73 4.17 5.31 5.79 6.00 6.22 6.71 6.96
0.25 of the way from Y to Γ: -1.36 -1.27 -1.11 -1.00 -0.87 -0.68 -0.56 -0.12 2.40 3.72 5.16 6.16 6.20 6.51 6.83 7.22
0.5 of the way from Y to Γ: -1.40 -1.28 -1.16 -0.98 -0.89 -0.68 -0.62 -0.07 1.81 4.29 5.16 6.07 6.24 6.41 6.97 7.25
0.75 of the way from Y to Γ: -1.42 -1.32 -1.18 -0.96 -0.91 -0.73 -0.65 -0.02 1.36 4.72 5.15 6.07 6.26 6.38 6.93 7.10
0.25 of the way from Γ to Z: -1.41 -1.32 -1.18 -0.98 -0.94 -0.74 -0.65 -0.01 1.36 4.79 5.09 5.86 6.22 6.49 6.86 7.12
0.5 of the way from Γ to Z: -1.39 -1.29 -1.20 -1.03 -0.98 -0.72 -0.63 -0.03 1.82 4.41 5.05 5.58 6.30 6.55 6.84 7.20
0.75 of the way from Γ to Z: -1.37 -1.28 -1.24 -1.04 -1.01 -0.71 -0.62 -0.04 2.43 3.79 5.07 5.42 6.34 6.66 6.83 7.14
0.25 of the way from R_2 to Γ: -1.35 -1.25 -1.13 -1.04 -0.73 -0.49 -0.41 -0.19 3.54 4.72 4.93 5.40 5.87 6.16 6.49 6.82
0.5 of the way from R_2 to Γ: -1.40 -1.30 -1.13 -0.97 -0.83 -0.64 -0.49 -0.15 2.56 4.62 5.16 5.49 6.17 6.31 6.52 7.07
0.75 of the way from R_2 to Γ: -1.44 -1.31 -1.16 -0.97 -0.88 -0.74 -0.62 -0.05 1.63 4.73 5.23 5.78 6.21 6.50 6.62 7.12
0.25 of the way from Γ to T_2: -1.44 -1.28 -1.19 -0.98 -0.93 -0.71 -0.64 -0.05 1.46 4.76 5.11 5.88 6.19 6.52 6.81 7.14
0.5 of the way from Γ to T_2: -1.40 -1.27 -1.21 -1.01 -0.94 -0.70 -0.52 -0.11 2.11 4.48 4.93 5.54 6.21 6.61 6.89 7.18
0.75 of the way from Γ to T_2: -1.37 -1.31 -1.23 -1.00 -0.94 -0.70 -0.40 -0.15 2.90 4.19 4.51 5.34 6.17 6.80 6.88 7.20
0.25 of the way from U_2 to Γ: -1.34 -1.32 -1.21 -1.07 -0.68 -0.62 -0.44 -0.12 3.21 4.29 5.14 5.42 5.73 6.31 6.64 6.90
0.5 of the way from U_2 to Γ: -1.37 -1.32 -1.16 -1.01 -0.79 -0.68 -0.54 -0.07 2.35 4.47 5.25 5.52 6.10 6.43 6.62 6.90
0.75 of the way from U_2 to Γ: -1.40 -1.38 -1.15 -0.96 -0.90 -0.75 -0.62 -0.02 1.54 4.74 5.22 5.76 6.26 6.52 6.71 7.00
0.25 of the way from Γ to V_2: -1.41 -1.33 -1.14 -0.95 -0.90 -0.71 -0.61 -0.03 1.59 4.75 5.05 6.04 6.27 6.41 6.86 6.99
0.5 of the way from Γ to V_2: -1.34 -1.28 -1.13 -0.94 -0.79 -0.63 -0.48 -0.10 2.46 4.51 4.77 6.00 6.13 6.28 6.80 7.05
0.75 of the way from Γ to V_2: -1.27 -1.23 -1.08 -0.96 -0.73 -0.52 -0.37 -0.16 3.40 4.30 4.54 5.74 5.80 6.28 6.71 7.17
The density of states per eV and atom, smeared by 0.1 eV, against the energy in eV from the valence top. An orbital's share counts only what lies in the atoms' spheres. Energies with no states are left out. Columns: total, O p, Zn s, Zn d, As p, Ag d.
-7.6: 0.04 0.02 0.00 0.01 0.01 0.00
-7.4: 0.25 0.11 0.02 0.03 0.04 0.00
-7.2: 0.31 0.14 0.01 0.04 0.06 0.00
-7.0: 0.41 0.17 0.01 0.07 0.07 0.00
-6.8: 0.63 0.26 0.01 0.14 0.11 0.01
-6.6: 0.93 0.37 0.02 0.25 0.14 0.01
-6.4: 0.70 0.26 0.01 0.21 0.10 0.01
-6.2: 0.71 0.22 0.01 0.31 0.06 0.01
-6.0: 0.97 0.25 0.02 0.55 0.04 0.01
-5.8: 0.77 0.18 0.01 0.45 0.02 0.01
-5.6: 1.24 0.24 0.01 0.81 0.02 0.01
-5.4: 1.19 0.19 0.01 0.82 0.01 0.01
-5.2: 1.41 0.19 0.01 1.02 0.02 0.02
-5.0: 1.46 0.20 0.01 1.04 0.03 0.02
-4.8: 1.09 0.19 0.01 0.71 0.03 0.02
-4.6: 0.82 0.19 0.01 0.44 0.03 0.02
-4.4: 0.70 0.19 0.01 0.32 0.03 0.02
-4.2: 0.62 0.21 0.01 0.20 0.02 0.03
-4.0: 0.65 0.25 0.01 0.17 0.01 0.04
-3.8: 0.70 0.29 0.01 0.16 0.01 0.05
-3.6: 0.88 0.37 0.01 0.17 0.01 0.10
-3.4: 0.98 0.42 0.01 0.16 0.01 0.14
-3.2: 0.88 0.38 0.01 0.12 0.01 0.14
-3.0: 0.93 0.41 0.01 0.11 0.01 0.16
-2.8: 0.94 0.42 0.00 0.10 0.01 0.19
-2.6: 0.99 0.42 0.00 0.10 0.01 0.22
-2.4: 1.05 0.43 0.00 0.11 0.01 0.28
-2.2: 0.92 0.40 0.00 0.10 0.01 0.23
-2.0: 0.95 0.42 0.00 0.09 0.01 0.25
-1.8: 0.83 0.35 0.00 0.07 0.00 0.25
-1.6: 0.89 0.25 0.00 0.05 0.00 0.43
-1.4: 1.20 0.31 0.00 0.06 0.00 0.64
-1.2: 1.02 0.30 0.00 0.05 0.00 0.52
-1.0: 0.81 0.25 0.00 0.06 0.00 0.37
-0.8: 0.61 0.18 0.00 0.03 0.00 0.30
-0.6: 0.69 0.21 0.00 0.03 0.00 0.34
-0.4: 0.46 0.14 0.00 0.02 0.00 0.22
-0.2: 0.41 0.13 0.00 0.01 0.00 0.21
0.0: 0.24 0.08 0.00 0.01 0.00 0.12
0.2: 0.01 0.00 0.00 0.00 0.00 0.00
1.2: 0.01 0.00 0.00 0.00 0.00 0.00
1.6: 0.01 0.00 0.00 0.00 0.00 0.00
1.8: 0.04 0.01 0.00 0.00 0.00 0.00
2.0: 0.02 0.00 0.00 0.00 0.00 0.00
2.2: 0.05 0.01 0.00 0.00 0.00 0.00
2.4: 0.04 0.01 0.00 0.00 0.00 0.00
2.6: 0.03 0.01 0.00 0.00 0.00 0.00
2.8: 0.03 0.01 0.00 0.00 0.00 0.00
3.0: 0.07 0.02 0.00 0.00 0.00 0.00
3.2: 0.13 0.03 0.01 0.00 0.00 0.00
3.4: 0.08 0.02 0.00 0.00 0.00 0.00
3.6: 0.13 0.03 0.01 0.00 0.00 0.00
3.8: 0.09 0.02 0.00 0.00 0.00 0.00
4.0: 0.10 0.02 0.00 0.00 0.00 0.00
4.2: 0.16 0.04 0.01 0.00 0.00 0.00
4.4: 0.24 0.07 0.01 0.00 0.00 0.00
4.6: 0.16 0.05 0.01 0.00 0.00 0.00
4.8: 0.16 0.04 0.01 0.00 0.00 0.00
5.0: 0.20 0.06 0.01 0.00 0.00 0.00
5.2: 0.15 0.04 0.01 0.00 0.01 0.00
5.4: 0.19 0.04 0.02 0.00 0.01 0.00
5.6: 0.27 0.05 0.02 0.00 0.01 0.00
5.8: 0.25 0.05 0.03 0.00 0.01 0.00
6.0: 0.28 0.06 0.03 0.00 0.02 0.00
6.2: 0.42 0.08 0.04 0.00 0.02 0.00
6.4: 0.29 0.06 0.03 0.00 0.02 0.00
6.6: 0.37 0.08 0.04 0.00 0.02 0.00
6.8: 0.41 0.08 0.05 0.00 0.03 0.00
7.0: 0.36 0.07 0.04 0.00 0.03 0.00
7.2: 0.37 0.07 0.03 0.00 0.03 0.00
7.4: 0.39 0.08 0.03 0.01 0.03 0.00
7.6: 0.23 0.05 0.02 0.00 0.02 0.00
7.8: 0.32 0.07 0.02 0.00 0.03 0.00
8.0: 0.40 0.08 0.02 0.00 0.04 0.00
8.2: 0.46 0.09 0.02 0.00 0.05 0.01
8.4: 0.50 0.10 0.02 0.01 0.06 0.01
8.6: 0.46 0.10 0.02 0.01 0.06 0.00
8.8: 0.48 0.10 0.03 0.01 0.06 0.00
9.0: 0.42 0.09 0.03 0.01 0.05 0.00
9.2: 0.48 0.10 0.03 0.01 0.06 0.00
9.4: 0.39 0.07 0.02 0.01 0.04 0.00
9.6: 0.39 0.07 0.02 0.01 0.04 0.00
9.8: 0.44 0.08 0.02 0.01 0.05 0.00
10.0: 0.34 0.06 0.02 0.01 0.03 0.00
10.2: 0.36 0.06 0.02 0.01 0.03 0.00
10.4: 0.32 0.05 0.01 0.01 0.03 0.00

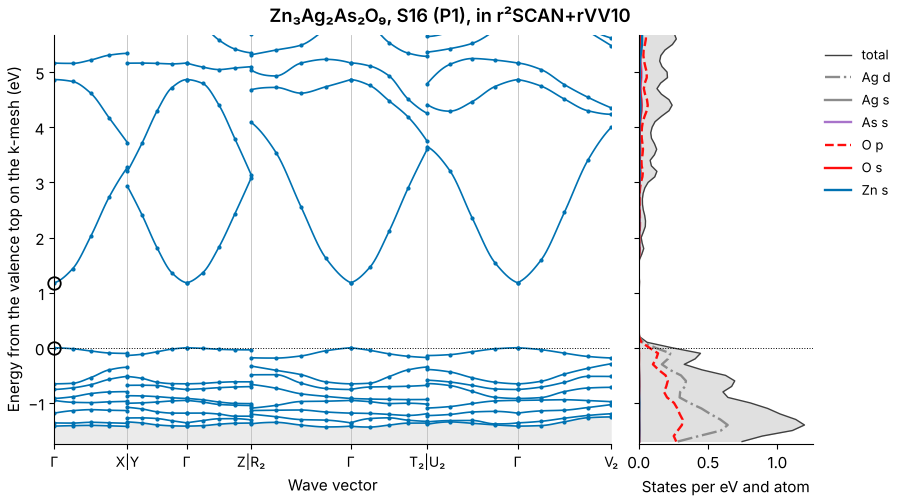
Bands and density of states of S16, in its cell of 16 atoms. The gap is 1.18 eV and direct. The valence top lies at Γ with most weight on Ag d, and the conduction bottom at Γ with most on O s. Dots are calculated levels and lines join them in order of energy; only 16 bands round the valence top were kept, and any others lie in the grey areas. Rings mark the band edges.

S17, an ordered state, has 64 atoms in the cell that was calculated.
Its relaxation, from the learned potential's structure, with the volume in Å³/atom, the pressure in GPa, the largest force in eV/Å and the energy in meV/atom above the last step's:
12.584 +0.98 0.460 +1.95
12.501 +0.08 0.125 +0.57
12.500 -0.08 0.093 +0.19
12.526 +0.01 0.057 +0.18
12.523 +0.10 0.050 +0.04
12.516 -0.07 0.034 0.00
Relaxed:
P1; a 7.794, b 9.818, c 10.471, α 90.9, β 91.0, γ 90.6
Zn 0.899 0.581 0.766
Zn 0.198 0.735 0.925
Zn 0.167 0.748 0.578
Zn 0.708 0.257 0.069
Zn 0.673 0.260 0.419
Zn 0.315 0.246 0.911
Zn 0.303 0.252 0.562
Zn 0.807 0.764 0.069
Zn 0.798 0.760 0.419
Zn 0.731 0.036 0.246
Zn 0.247 0.497 0.743
Zn 0.777 0.528 0.247
Ag 0.447 0.733 0.248
Ag 0.404 0.368 0.257
Ag 0.594 0.190 0.734
Ag 0.112 0.811 0.252
Ag 0.672 0.830 0.770
Ag 0.153 0.168 0.226
Ag 0.951 0.243 0.742
Ag 0.244 0.956 0.737
As 0.557 0.547 0.554
As 0.570 0.529 0.969
As 0.445 0.970 0.045
As 0.456 0.968 0.479
As 0.947 0.035 0.504
As 0.951 0.029 0.948
As 0.067 0.459 0.034
As 0.033 0.462 0.468
O 0.204 0.369 0.421
O 0.228 0.347 0.064
O 0.703 0.617 0.657
O 0.737 0.636 0.929
O 0.287 0.859 0.447
O 0.302 0.967 0.163
O 0.783 0.139 0.543
O 0.802 0.039 0.830
O 0.617 0.366 0.928
O 0.557 0.375 0.547
O 0.045 0.632 0.444
O 0.120 0.622 0.070
O 0.989 0.862 0.981
O 0.923 0.870 0.551
O 0.422 0.132 0.439
O 0.490 0.129 0.992
O 0.360 0.596 0.597
O 0.389 0.575 0.894
O 0.635 0.911 0.107
O 0.619 0.914 0.383
O 0.120 0.099 0.583
O 0.138 0.095 0.897
O 0.894 0.412 0.117
O 0.859 0.405 0.384
O 0.504 0.960 0.636
O 0.395 0.862 0.922
O 0.892 0.115 0.082
O 0.958 0.032 0.341
O 0.012 0.438 0.627
O 0.024 0.442 0.874
O 0.555 0.542 0.133
O 0.609 0.613 0.409
O 0.636 0.219 0.241
O 0.320 0.306 0.740
O 0.842 0.717 0.241
O 0.111 0.688 0.752
Zn has 4 to 6 O at 1.88–2.32 Å (uncounted ones from 2.31); Ag has 4 to 6 O at 2.29–2.83 Å (uncounted ones from 2.75); As has 4 O at 1.67–1.73 Å; Ag–Ag contacts of 2.73 Å.
By those neighbours, the Zn polyhedra share corners, edges and faces with one another and form a three-dimensional network; the Ag polyhedra share corners and edges with one another and form chains; no two As share an anion. All the bonds between cations and anions together form a three-dimensional network.

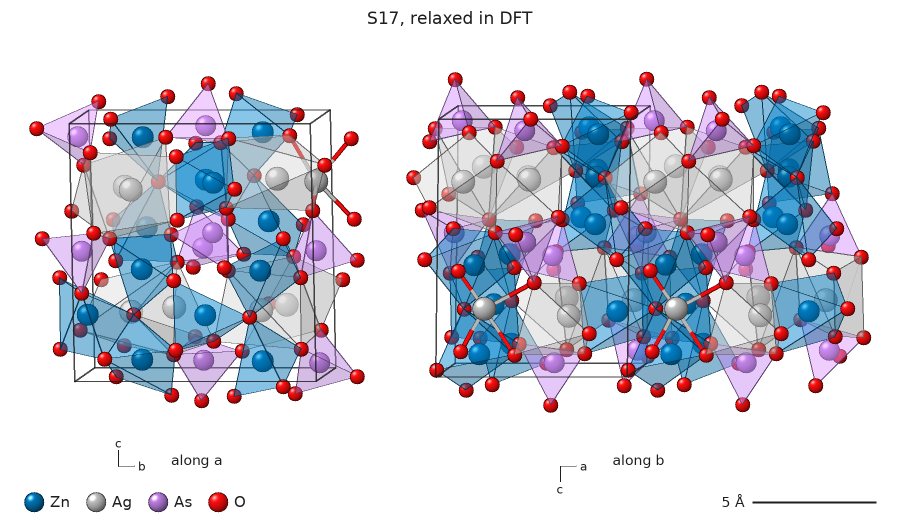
S17, relaxed in DFT, seen along a (left) and along b (right), with its conventional cell outlined. Polyhedra are drawn round Zn, Ag and As where four to nine neighbours enclose it.

Volume 12.52 Å³/atom. Energy +5.6 meV/atom above DFT's lowest, where the learned potential had +9.0 above its own lowest of these.
On the final k-mesh, 3×3×3, the largest force is 0.034 eV/Å.
The gap is 1.09 eV, and direct.
The valence top lies at k = (0.000, 0.000, 0.000) in the calculated cell's axes, and is 60% Ag d and 36% O p. Its inverse masses along x, y and z are 0.21, 0.16 and 0.14 per electron mass.
The conduction bottom lies at k = (0.000, 0.000, 0.000) in the calculated cell's axes, and is 34% O s, 22% Zn s, 14% Ag s, 12% As s and 9% O p. Its inverse masses along x, y and z are 3.33, 3.36 and 3.44 per electron mass.
The relaxation and the bands in r²SCAN+rVV10 took 26315 s on 16 CPU cores (Intel(R) Xeon(R) Processor).
In our DFT code, on that code's own k-mesh, r²SCAN without rVV10 gives a gap of 1.16 eV and the hybrid with 25.4% exact exchange 3.47 eV. That share is 1/ε∞, with ε∞ = 3.94 from r²SCAN's linear response for S1, since this one's own ε∞ wasn't calculated. Adding the shift gives 3.40 eV.
The density of states per eV and atom, smeared by 0.1 eV, against the energy in eV from the valence top. An orbital's share counts only what lies in the atoms' spheres. Energies with no states are left out. Columns: total, O p, Zn d, As p, Ag d.
-7.4: 0.11 0.05 0.01 0.02 0.00
-7.2: 0.32 0.14 0.05 0.06 0.00
-7.0: 0.64 0.27 0.12 0.11 0.00
-6.8: 0.65 0.27 0.14 0.11 0.00
-6.6: 0.80 0.31 0.21 0.12 0.01
-6.4: 0.76 0.29 0.22 0.10 0.01
-6.2: 0.62 0.21 0.23 0.06 0.01
-6.0: 0.70 0.18 0.38 0.03 0.01
-5.8: 0.97 0.22 0.58 0.02 0.01
-5.6: 1.00 0.20 0.64 0.02 0.01
-5.4: 1.31 0.22 0.89 0.02 0.01
-5.2: 1.47 0.21 1.05 0.02 0.01
-5.0: 1.36 0.19 0.98 0.03 0.01
-4.8: 1.05 0.17 0.71 0.03 0.01
-4.6: 0.86 0.17 0.52 0.03 0.02
-4.4: 0.79 0.19 0.41 0.03 0.02
-4.2: 0.61 0.19 0.24 0.02 0.03
-4.0: 0.71 0.26 0.20 0.02 0.05
-3.8: 0.80 0.33 0.17 0.01 0.07
-3.6: 0.81 0.35 0.15 0.01 0.08
-3.4: 0.72 0.32 0.11 0.01 0.08
-3.2: 0.77 0.34 0.11 0.01 0.11
-3.0: 0.82 0.36 0.10 0.01 0.14
-2.8: 0.87 0.38 0.09 0.01 0.18
-2.6: 0.96 0.39 0.10 0.01 0.24
-2.4: 0.99 0.42 0.10 0.01 0.24
-2.2: 1.01 0.44 0.10 0.01 0.25
-2.0: 1.03 0.45 0.11 0.01 0.26
-1.8: 1.03 0.40 0.10 0.01 0.34
-1.6: 1.09 0.35 0.09 0.01 0.47
-1.4: 1.15 0.33 0.08 0.01 0.56
-1.2: 1.08 0.30 0.07 0.00 0.55
-1.0: 0.97 0.28 0.05 0.00 0.49
-0.8: 0.84 0.27 0.04 0.00 0.41
-0.6: 0.54 0.18 0.03 0.00 0.25
-0.4: 0.44 0.14 0.02 0.00 0.21
-0.2: 0.36 0.12 0.01 0.00 0.18
0.0: 0.21 0.07 0.00 0.00 0.11
0.2: 0.01 0.00 0.00 0.00 0.01
1.6: 0.02 0.00 0.00 0.00 0.00
1.8: 0.02 0.00 0.00 0.00 0.00
2.0: 0.03 0.01 0.00 0.00 0.00
2.2: 0.03 0.01 0.00 0.00 0.00
2.4: 0.04 0.01 0.00 0.00 0.00
2.6: 0.03 0.01 0.00 0.00 0.00
2.8: 0.05 0.01 0.00 0.00 0.00
3.0: 0.08 0.02 0.00 0.00 0.00
3.2: 0.07 0.02 0.00 0.00 0.00
3.4: 0.07 0.02 0.00 0.00 0.00
3.6: 0.11 0.02 0.00 0.00 0.00
3.8: 0.13 0.03 0.00 0.00 0.00
4.0: 0.12 0.03 0.00 0.00 0.00
4.2: 0.16 0.04 0.00 0.00 0.00
4.4: 0.15 0.04 0.00 0.00 0.00
4.6: 0.15 0.04 0.00 0.00 0.00
4.8: 0.22 0.06 0.00 0.00 0.00
5.0: 0.24 0.07 0.00 0.00 0.00
5.2: 0.25 0.07 0.00 0.01 0.00
5.4: 0.21 0.05 0.00 0.01 0.00
5.6: 0.20 0.05 0.00 0.01 0.00
5.8: 0.16 0.03 0.00 0.01 0.00
6.0: 0.21 0.04 0.00 0.01 0.00
6.2: 0.30 0.06 0.00 0.02 0.00
6.4: 0.25 0.05 0.00 0.02 0.00
6.6: 0.29 0.06 0.00 0.02 0.00
6.8: 0.35 0.07 0.00 0.02 0.00
7.0: 0.42 0.09 0.00 0.03 0.00
7.2: 0.38 0.08 0.00 0.03 0.00
7.4: 0.35 0.07 0.00 0.03 0.00
7.6: 0.37 0.08 0.00 0.04 0.00
7.8: 0.38 0.08 0.00 0.04 0.00
8.0: 0.40 0.08 0.00 0.05 0.00
8.2: 0.41 0.09 0.01 0.05 0.00
8.4: 0.42 0.09 0.01 0.05 0.00
8.6: 0.40 0.08 0.01 0.05 0.00
8.8: 0.40 0.08 0.01 0.05 0.00
9.0: 0.44 0.10 0.01 0.05 0.00
9.2: 0.46 0.10 0.01 0.06 0.00
9.4: 0.45 0.09 0.01 0.05 0.00
9.6: 0.38 0.08 0.01 0.04 0.00
9.8: 0.36 0.07 0.01 0.04 0.00
10.0: 0.30 0.05 0.00 0.03 0.00
10.2: 0.28 0.05 0.00 0.02 0.00
10.4: 0.28 0.05 0.00 0.02 0.00

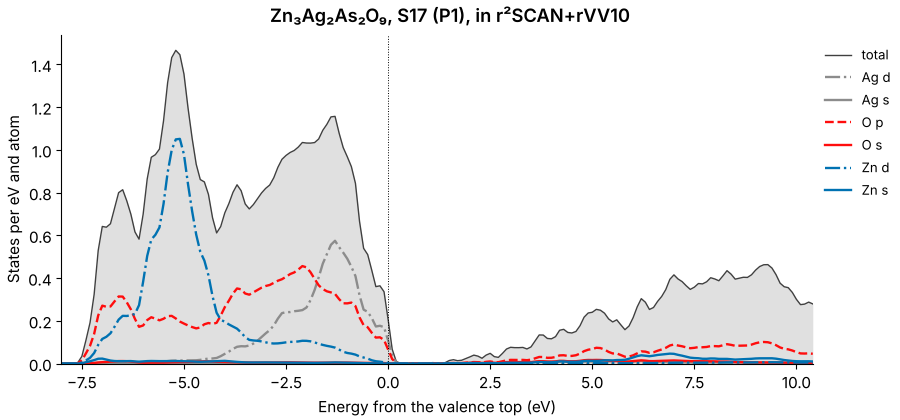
Density of states of S17, smeared by 0.1 eV. The gap on the k-mesh is 1.09 eV. The valence top has most weight on Ag d, and the conduction bottom on O s. No bands along a path were calculated for this cell of 64 atoms.

S23, an ordered state, has 64 atoms in the cell that was calculated.
Its relaxation, from the learned potential's structure, with the volume in Å³/atom, the pressure in GPa, the largest force in eV/Å and the energy in meV/atom above the last step's:
12.905 +1.03 0.464 +2.53
12.840 +0.33 0.205 +0.72
12.817 -0.29 0.237 +0.82
12.832 -0.13 0.057 +0.14
12.802 -0.10 0.139 +0.23
12.815 -0.03 0.031 0.00
Relaxed:
P21; a 5.424, b 14.736, c 10.279, α 90.0, β 93.4, γ 90.0
Zn 2a 0.808 0.875 0.326
Zn 2a 0.174 0.124 0.162
Zn 2a 0.326 0.749 0.336
Zn 2a 0.682 0.243 0.155
Zn 2a 0.305 0.253 0.412
Zn 2a 0.713 0.750 0.101
Ag 2a 0.257 0.378 0.122
Ag 2a 0.178 0.128 0.608
Ag 2a 0.674 0.500 0.156
Ag 2a 0.311 0.490 0.360
As 2a 0.695 0.105 0.385
As 2a 0.784 0.394 0.905
As 2a 0.181 0.873 0.584
As 2a 0.199 0.625 0.114
O 2a 0.150 0.850 0.423
O 2a 0.854 0.148 0.045
O 2a 0.665 0.769 0.403
O 2a 0.340 0.230 0.085
O 2a 0.401 0.810 0.669
O 2a 0.970 0.198 0.797
O 2a 0.497 0.643 0.169
O 2a 0.914 0.849 0.655
O 2a 0.565 0.332 0.819
O 2a 0.894 0.159 0.288
O 2a 0.888 0.018 0.852
O 2a 0.258 0.982 0.606
O 2a 0.741 0.142 0.541
O 2a 0.214 0.859 0.937
O 2a 0.925 0.875 0.146
O 2a 0.398 0.134 0.335
O 2a 0.269 0.492 0.606
O 2a 0.714 0.505 0.900
Zn has 4 or 5 O at 1.91–2.20 Å; Ag has 4 or 5 O at 2.19–2.65 Å; As has 4 O at 1.67–1.72 Å.
By those neighbours, the Zn polyhedra share corners and edges with one another and form sheets; the Ag polyhedra share corners and edges with one another and form chains; no two As share an anion. All the bonds between cations and anions together form a three-dimensional network.

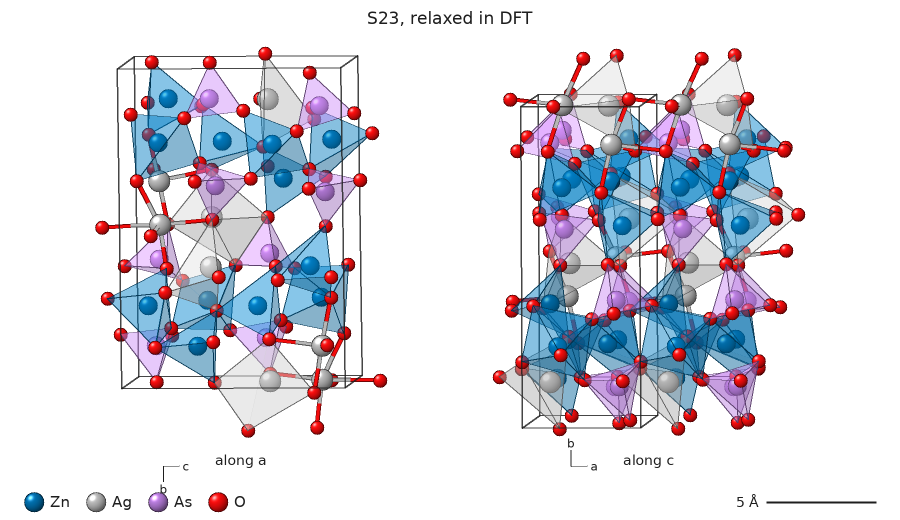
S23, relaxed in DFT, seen along a (left) and along c (right), with its conventional cell outlined. Polyhedra are drawn round Zn, Ag and As where four to nine neighbours enclose it.

Volume 12.81 Å³/atom. Energy +10.9 meV/atom above DFT's lowest, where the learned potential had +9.7 above its own lowest of these.
On the final k-mesh, 4×3×2, the largest force is 0.027 eV/Å.
The gap is 1.02 eV, and the smallest direct one 1.23 eV.
The valence top lies at k = (0.500, 0.000, 0.000) in the calculated cell's axes, and is 56% Ag d and 38% O p. Its inverse masses along x, y and z are 0.80, 0.13 and 0.00 per electron mass.
The conduction bottom lies at k = (0.000, 0.000, 0.000) in the calculated cell's axes, and is 31% O s, 23% Zn s, 12% O p, 12% Ag d and 11% As s. Its inverse masses along x, y and z are 2.91, 3.60 and 2.98 per electron mass.
The relaxation and the bands in r²SCAN+rVV10 took 8881 s on 16 CPU cores (AMD EPYC).
In our DFT code, on that code's own k-mesh, r²SCAN without rVV10 gives a gap of 1.17 eV and the hybrid with 25.4% exact exchange 3.42 eV. That share is 1/ε∞, with ε∞ = 3.94 from r²SCAN's linear response for S1, since this one's own ε∞ wasn't calculated. Adding the shift gives 3.27 eV.
The density of states per eV and atom, smeared by 0.1 eV, against the energy in eV from the valence top. An orbital's share counts only what lies in the atoms' spheres. Energies with no states are left out. Columns: total, O p, Zn d, As p, Ag d.
-7.6: 0.11 0.05 0.01 0.02 0.00
-7.4: 0.46 0.20 0.06 0.08 0.00
-7.2: 0.56 0.24 0.09 0.10 0.00
-7.0: 0.66 0.27 0.15 0.11 0.00
-6.8: 0.74 0.30 0.17 0.12 0.01
-6.6: 0.72 0.28 0.19 0.11 0.01
-6.4: 0.52 0.20 0.16 0.07 0.01
-6.2: 0.77 0.18 0.46 0.02 0.01
-6.0: 0.91 0.21 0.55 0.02 0.01
-5.8: 1.11 0.24 0.68 0.02 0.01
-5.6: 1.14 0.22 0.74 0.02 0.01
-5.4: 1.11 0.17 0.79 0.02 0.01
-5.2: 1.48 0.16 1.16 0.02 0.01
-5.0: 1.25 0.16 0.93 0.02 0.02
-4.8: 0.99 0.18 0.61 0.03 0.02
-4.6: 0.88 0.22 0.43 0.03 0.03
-4.4: 0.78 0.25 0.27 0.02 0.05
-4.2: 0.78 0.29 0.20 0.01 0.06
-4.0: 0.76 0.32 0.15 0.01 0.07
-3.8: 0.80 0.35 0.13 0.01 0.09
-3.6: 0.76 0.34 0.11 0.01 0.09
-3.4: 0.74 0.33 0.10 0.01 0.10
-3.2: 0.74 0.33 0.09 0.01 0.12
-3.0: 0.84 0.37 0.10 0.01 0.15
-2.8: 1.00 0.43 0.11 0.01 0.22
-2.6: 1.06 0.45 0.11 0.01 0.26
-2.4: 1.12 0.49 0.11 0.01 0.27
-2.2: 1.04 0.43 0.10 0.01 0.29
-2.0: 1.12 0.41 0.10 0.01 0.40
-1.8: 1.02 0.33 0.07 0.00 0.44
-1.6: 0.87 0.25 0.06 0.00 0.42
-1.4: 0.83 0.24 0.05 0.00 0.40
-1.2: 1.00 0.29 0.06 0.00 0.50
-1.0: 0.71 0.22 0.04 0.00 0.35
-0.8: 0.47 0.14 0.02 0.00 0.25
-0.6: 0.57 0.18 0.01 0.00 0.30
-0.4: 0.34 0.11 0.01 0.00 0.17
-0.2: 0.32 0.10 0.01 0.00 0.16
0.0: 0.16 0.05 0.00 0.00 0.08
0.2: 0.01 0.00 0.00 0.00 0.00
1.0: 0.01 0.00 0.00 0.00 0.00
1.4: 0.01 0.00 0.00 0.00 0.00
1.6: 0.01 0.00 0.00 0.00 0.00
1.8: 0.03 0.01 0.00 0.00 0.00
2.0: 0.03 0.01 0.00 0.00 0.00
2.2: 0.05 0.01 0.00 0.00 0.00
2.4: 0.05 0.01 0.00 0.00 0.00
2.6: 0.04 0.01 0.00 0.00 0.00
2.8: 0.05 0.01 0.00 0.00 0.00
3.0: 0.05 0.01 0.00 0.00 0.00
3.2: 0.13 0.03 0.00 0.00 0.00
3.4: 0.09 0.02 0.00 0.00 0.00
3.6: 0.11 0.03 0.00 0.00 0.00
3.8: 0.10 0.03 0.00 0.00 0.00
4.0: 0.13 0.04 0.00 0.00 0.00
4.2: 0.14 0.04 0.00 0.00 0.00
4.4: 0.18 0.05 0.00 0.00 0.00
4.6: 0.23 0.06 0.00 0.00 0.00
4.8: 0.17 0.04 0.00 0.01 0.00
5.0: 0.16 0.04 0.00 0.00 0.00
5.2: 0.19 0.05 0.00 0.01 0.00
5.4: 0.26 0.06 0.00 0.01 0.00
5.6: 0.27 0.06 0.00 0.02 0.00
5.8: 0.33 0.07 0.00 0.02 0.00
6.0: 0.32 0.06 0.00 0.02 0.00
6.2: 0.30 0.06 0.00 0.02 0.00
6.4: 0.27 0.05 0.00 0.02 0.00
6.6: 0.35 0.07 0.00 0.03 0.00
6.8: 0.32 0.06 0.00 0.03 0.00
7.0: 0.31 0.06 0.00 0.03 0.00
7.2: 0.42 0.08 0.00 0.04 0.00
7.4: 0.42 0.09 0.00 0.04 0.00
7.6: 0.41 0.08 0.00 0.04 0.00
7.8: 0.42 0.09 0.00 0.05 0.00
8.0: 0.37 0.08 0.00 0.04 0.00
8.2: 0.39 0.09 0.00 0.04 0.00
8.4: 0.43 0.09 0.00 0.04 0.00
8.6: 0.43 0.09 0.01 0.05 0.00
8.8: 0.43 0.09 0.01 0.05 0.00
9.0: 0.35 0.07 0.00 0.04 0.00
9.2: 0.35 0.07 0.00 0.04 0.00
9.4: 0.38 0.07 0.01 0.04 0.00
9.6: 0.37 0.07 0.01 0.03 0.00
9.8: 0.34 0.06 0.01 0.03 0.00
10.0: 0.32 0.05 0.01 0.03 0.00

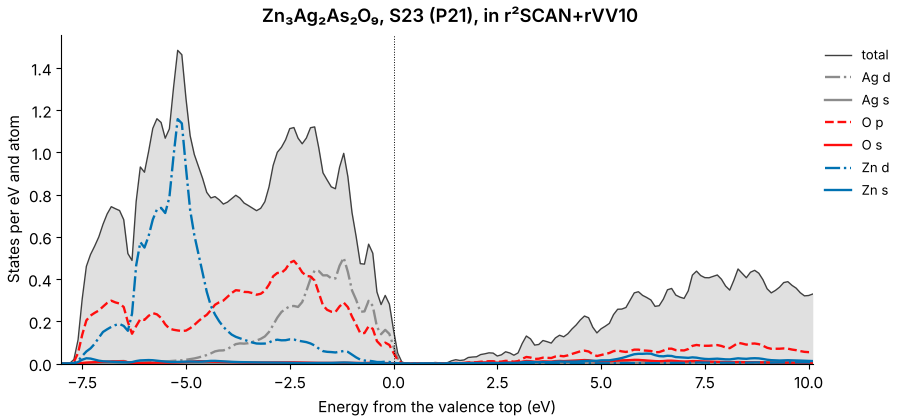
Density of states of S23, smeared by 0.1 eV. The gap on the k-mesh is 1.02 eV. The valence top has most weight on Ag d, and the conduction bottom on O s. No bands along a path were calculated for this cell of 64 atoms.

S54, an ordered state, has 32 atoms in the cell that was calculated.
Its relaxation, from the learned potential's structure, with the volume in Å³/atom, the pressure in GPa, the largest force in eV/Å and the energy in meV/atom above the last step's:
14.193 +0.66 0.488 +2.78
13.910 +1.55 0.470 +2.53
13.918 +0.45 0.122 +0.50
14.003 -0.51 0.135 +0.55
13.967 -0.21 0.048 +0.20
13.941 -0.12 0.081 +0.19
13.922 +0.03 0.046 +0.08
13.915 +0.05 0.032 0.00
Relaxed:
P1; a 5.413, b 8.628, c 9.815, α 91.1, β 103.7, γ 90.0
Zn 0.816 0.786 0.359
Zn 0.759 0.736 0.665
Zn 0.242 0.233 0.831
Zn 0.176 0.291 0.134
Zn 0.877 0.073 0.568
Zn 0.132 0.576 0.930
Ag 0.947 0.941 0.008
Ag 0.040 0.434 0.485
Ag 0.334 0.009 0.418
Ag 0.685 0.492 0.092
As 0.731 0.119 0.235
As 0.679 0.393 0.716
As 0.267 0.633 0.261
As 0.322 0.893 0.790
O 0.291 0.025 0.916
O 0.724 0.519 0.594
O 0.622 0.827 0.817
O 0.587 0.612 0.286
O 0.373 0.335 0.684
O 0.433 0.162 0.248
O 0.284 0.380 0.982
O 0.930 0.167 0.394
O 0.718 0.878 0.518
O 0.144 0.703 0.099
O 0.124 0.736 0.787
O 0.181 0.742 0.387
O 0.825 0.211 0.105
O 0.870 0.232 0.713
O 0.774 0.490 0.870
O 0.752 0.928 0.201
O 0.133 0.457 0.270
O 0.232 0.993 0.641
Zn has 4 O at 1.89–2.07 Å; Ag has 4 or 5 O at 2.30–2.66 Å; As has 4 O at 1.68–1.73 Å.
By those neighbours, the Zn polyhedra share corners with one another and form chains; the Ag polyhedra share corners with one another and form isolated groups; no two As share an anion. All the bonds between cations and anions together form a three-dimensional network.

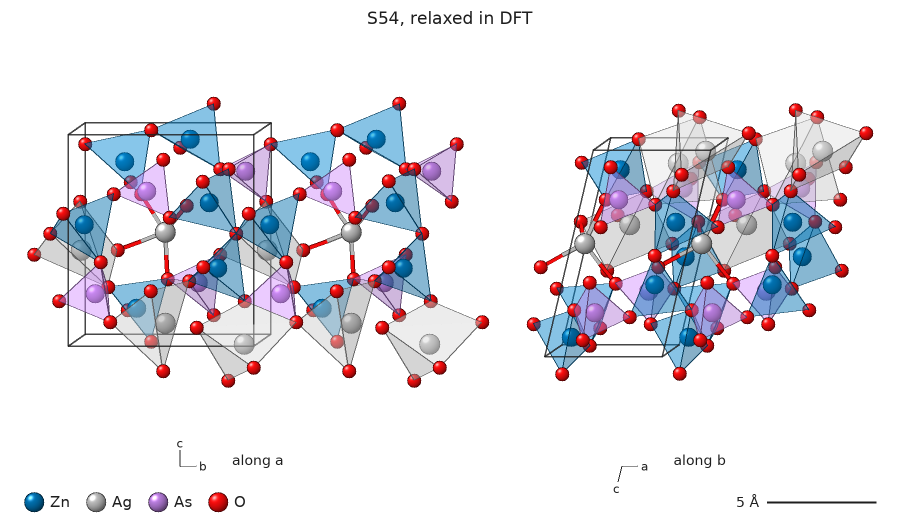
S54, relaxed in DFT, seen along a (left) and along b (right), with its conventional cell outlined. Polyhedra are drawn round Zn, Ag and As where four to nine neighbours enclose it.

Volume 13.92 Å³/atom. Energy +26.6 meV/atom above DFT's lowest, where the learned potential had +13.5 above its own lowest of these.
On the final k-mesh, 5×3×3, the largest force is 0.031 eV/Å.
The gap is 1.09 eV, and the smallest direct one 1.11 eV.
The valence top lies at U_2, and is 57% Ag d, 36% O p and 3% Zn d. Its inverse masses along x, y and z are 0.26, 0.07 and 0.04 per electron mass.
The conduction bottom lies at Γ, and is 35% O s, 23% Zn s, 11% As s, 11% O p and 11% Ag s. Its inverse masses along x, y and z are 3.15, 2.95 and 3.11 per electron mass.
The relaxation and the bands in r²SCAN+rVV10 took 3592 s on 16 CPU cores (AMD EPYC).
In our DFT code, on that code's own k-mesh, r²SCAN without rVV10 gives a gap of 1.18 eV and the hybrid with 25.4% exact exchange 3.51 eV. That share is 1/ε∞, with ε∞ = 3.94 from r²SCAN's linear response for S1, since this one's own ε∞ wasn't calculated. Adding the shift gives 3.42 eV.
The bands nearest the valence top, in eV from it:
Γ: -0.88 -0.81 -0.76 -0.71 -0.57 -0.23 -0.10 -0.01 1.10 3.48 3.81 3.98 4.35 4.98 5.14 5.76
X: -0.89 -0.83 -0.78 -0.75 -0.51 -0.30 -0.11 -0.01 2.18 2.25 3.85 3.89 4.50 4.60 5.65 5.71
Y: -0.93 -0.84 -0.81 -0.71 -0.54 -0.29 -0.15 -0.09 3.30 3.49 4.39 4.54 4.63 4.79 5.24 5.39
Z: -0.93 -0.85 -0.79 -0.73 -0.57 -0.23 -0.09 -0.01 2.02 2.11 3.93 4.14 4.87 4.95 5.52 5.59
R_2: -0.96 -0.90 -0.78 -0.72 -0.55 -0.26 -0.13 -0.07 3.83 3.88 4.22 4.24 4.37 4.39 5.10 5.12
T_2: -0.92 -0.87 -0.79 -0.67 -0.59 -0.24 -0.12 -0.07 3.42 3.73 3.89 4.29 4.85 5.05 5.18 5.47
U_2: -0.92 -0.85 -0.78 -0.74 -0.56 -0.30 -0.07 0.00 2.74 2.82 2.87 2.96 5.17 5.26 5.58 5.75
V_2: -0.90 -0.85 -0.81 -0.77 -0.49 -0.29 -0.19 -0.06 3.77 3.86 4.03 4.08 4.55 4.69 5.12 5.17
0.5 of the way from Γ to X: -0.89 -0.82 -0.77 -0.73 -0.54 -0.26 -0.10 -0.01 1.44 3.13 3.60 4.01 4.50 4.81 5.35 5.79
0.5 of the way from Y to Γ: -0.96 -0.80 -0.80 -0.72 -0.57 -0.25 -0.14 -0.05 1.92 3.79 4.11 4.25 4.55 4.90 5.11 5.47
0.5 of the way from Γ to Z: -0.90 -0.84 -0.77 -0.72 -0.57 -0.23 -0.09 -0.01 1.39 2.87 3.87 4.12 4.71 4.93 5.22 5.67
0.5 of the way from R_2 to Γ: -0.96 -0.87 -0.78 -0.74 -0.58 -0.24 -0.13 -0.04 2.22 3.59 3.68 4.30 4.77 4.97 5.22 5.43
0.5 of the way from Γ to T_2: -0.94 -0.85 -0.79 -0.70 -0.60 -0.24 -0.11 -0.04 2.00 3.51 4.16 4.30 4.82 4.96 5.09 5.53
0.5 of the way from U_2 to Γ: -0.90 -0.87 -0.76 -0.73 -0.57 -0.26 -0.09 -0.01 1.67 3.04 3.26 3.91 4.79 5.02 5.39 5.82
0.5 of the way from Γ to V_2: -0.94 -0.84 -0.79 -0.73 -0.54 -0.28 -0.13 -0.05 2.16 3.52 3.92 4.27 4.61 4.87 5.29 5.42
The density of states per eV and atom, smeared by 0.1 eV, against the energy in eV from the valence top. An orbital's share counts only what lies in the atoms' spheres. Energies with no states are left out. Columns: total, O p, Zn d, As p, Ag d.
-7.4: 0.11 0.05 0.02 0.02 0.00
-7.2: 0.50 0.21 0.10 0.08 0.00
-7.0: 0.79 0.33 0.16 0.13 0.01
-6.8: 0.99 0.40 0.25 0.16 0.01
-6.6: 0.76 0.29 0.23 0.11 0.01
-6.4: 0.66 0.23 0.24 0.08 0.00
-6.2: 1.03 0.26 0.59 0.04 0.00
-6.0: 0.77 0.19 0.46 0.02 0.00
-5.8: 0.87 0.15 0.59 0.01 0.01
-5.6: 1.50 0.25 1.04 0.01 0.01
-5.4: 1.36 0.19 0.99 0.02 0.01
-5.2: 1.18 0.14 0.88 0.02 0.01
-5.0: 0.86 0.15 0.55 0.03 0.01
-4.8: 0.94 0.20 0.54 0.04 0.02
-4.6: 0.72 0.17 0.38 0.04 0.02
-4.4: 0.66 0.22 0.24 0.03 0.03
-4.2: 0.77 0.29 0.21 0.02 0.04
-4.0: 0.63 0.26 0.14 0.01 0.04
-3.8: 0.64 0.29 0.12 0.01 0.04
-3.6: 0.85 0.39 0.14 0.01 0.07
-3.4: 0.88 0.42 0.13 0.01 0.08
-3.2: 0.91 0.44 0.14 0.01 0.09
-3.0: 0.91 0.45 0.13 0.01 0.09
-2.8: 0.88 0.43 0.12 0.01 0.10
-2.6: 0.86 0.43 0.10 0.01 0.11
-2.4: 0.96 0.47 0.11 0.00 0.15
-2.2: 1.12 0.53 0.14 0.00 0.21
-2.0: 0.95 0.41 0.12 0.00 0.23
-1.8: 0.76 0.25 0.09 0.00 0.28
-1.6: 0.76 0.15 0.04 0.00 0.45
-1.4: 1.19 0.20 0.05 0.00 0.75
-1.2: 1.22 0.26 0.06 0.00 0.72
-1.0: 1.06 0.26 0.05 0.00 0.60
-0.8: 0.83 0.21 0.03 0.00 0.47
-0.6: 0.38 0.10 0.01 0.00 0.21
-0.4: 0.19 0.05 0.00 0.00 0.11
-0.2: 0.46 0.13 0.01 0.00 0.25
0.0: 0.35 0.11 0.01 0.00 0.18
0.2: 0.02 0.01 0.00 0.00 0.01
1.6: 0.03 0.00 0.00 0.00 0.00
1.8: 0.02 0.00 0.00 0.00 0.00
2.0: 0.04 0.01 0.00 0.00 0.00
2.2: 0.04 0.01 0.00 0.00 0.00
2.4: 0.02 0.00 0.00 0.00 0.00
2.6: 0.04 0.01 0.00 0.00 0.00
2.8: 0.06 0.01 0.00 0.00 0.00
3.0: 0.10 0.02 0.00 0.00 0.00
3.2: 0.11 0.02 0.00 0.00 0.00
3.4: 0.09 0.02 0.00 0.00 0.00
3.6: 0.09 0.02 0.00 0.00 0.00
3.8: 0.14 0.03 0.00 0.00 0.00
4.0: 0.17 0.04 0.00 0.00 0.00
4.2: 0.19 0.05 0.00 0.00 0.00
4.4: 0.14 0.04 0.00 0.00 0.00
4.6: 0.15 0.03 0.00 0.00 0.00
4.8: 0.19 0.04 0.00 0.00 0.00
5.0: 0.23 0.05 0.00 0.01 0.00
5.2: 0.23 0.05 0.00 0.01 0.00
5.4: 0.26 0.06 0.00 0.01 0.00
5.6: 0.32 0.07 0.00 0.01 0.00
5.8: 0.28 0.06 0.00 0.01 0.00
6.0: 0.36 0.07 0.00 0.02 0.00
6.2: 0.41 0.08 0.01 0.02 0.00
6.4: 0.34 0.07 0.00 0.02 0.00
6.6: 0.36 0.07 0.01 0.03 0.00
6.8: 0.38 0.07 0.01 0.03 0.00
7.0: 0.36 0.07 0.01 0.03 0.00
7.2: 0.36 0.07 0.01 0.03 0.00
7.4: 0.30 0.06 0.00 0.03 0.00
7.6: 0.41 0.08 0.01 0.04 0.00
7.8: 0.44 0.09 0.01 0.05 0.00
8.0: 0.45 0.09 0.01 0.05 0.00
8.2: 0.39 0.08 0.01 0.05 0.00
8.4: 0.38 0.08 0.01 0.04 0.00
8.6: 0.45 0.09 0.01 0.05 0.00
8.8: 0.45 0.09 0.01 0.05 0.00
9.0: 0.39 0.08 0.01 0.04 0.00
9.2: 0.39 0.07 0.01 0.04 0.00
9.4: 0.35 0.06 0.00 0.04 0.00
9.6: 0.31 0.05 0.00 0.03 0.00
9.8: 0.40 0.07 0.01 0.04 0.00
10.0: 0.34 0.06 0.01 0.03 0.00

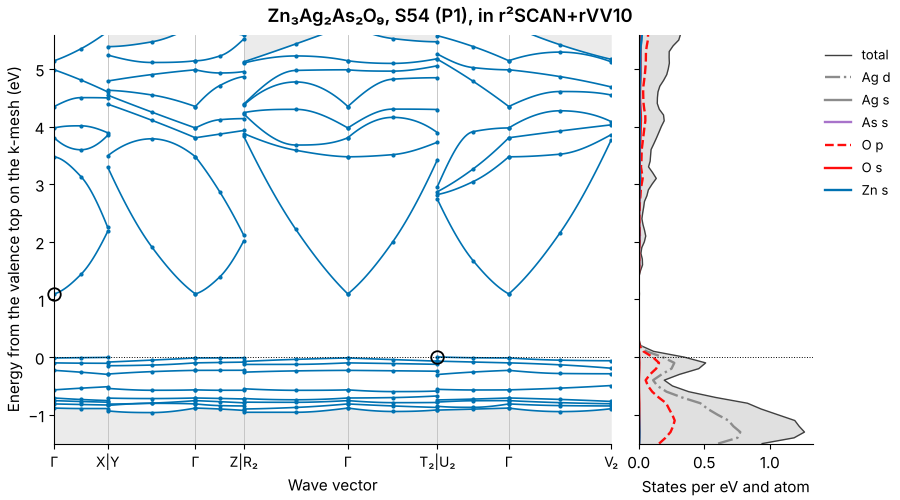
Bands and density of states of S54, in its cell of 32 atoms. The gap is 1.09 eV and indirect. The valence top lies at U₂ with most weight on Ag d, and the conduction bottom at Γ with most on O s. Dots are calculated levels and lines join them in order of energy; only 16 bands round the valence top were kept, and any others lie in the grey areas. Rings mark the band edges.

S81, an ordered state, has 32 atoms in the cell that was calculated.
Its relaxation, from the learned potential's structure, with the volume in Å³/atom, the pressure in GPa, the largest force in eV/Å and the energy in meV/atom above the last step's:
14.400 +0.67 0.456 +5.07
14.114 +1.49 0.457 +3.77
13.978 +0.68 0.238 +1.98
14.037 -0.44 0.164 +0.87
14.081 -0.34 0.154 +0.69
13.984 +0.12 0.045 +0.16
13.964 +0.03 0.090 +0.14
14.010 -0.12 0.030 0.00
Relaxed:
Pc; a 5.541, b 9.519, c 9.688, α 90.0, β 118.7, γ 90.0
Zn 2a 0.448 0.527 0.861
Zn 2a 0.519 0.862 0.010
Zn 2a 0.995 0.702 0.014
Ag 2a 0.414 0.240 0.111
Ag 2a 0.808 0.792 0.411
As 2a 0.169 0.039 0.716
As 2a 0.860 0.488 0.220
O 2a 0.088 0.383 0.366
O 2a 0.605 0.288 0.411
O 2a 0.880 0.891 0.204
O 2a 0.253 0.859 0.096
O 2a 0.644 0.602 0.554
O 2a 0.104 0.579 0.198
O 2a 0.116 0.129 0.156
O 2a 0.434 0.951 0.402
O 2a 0.663 0.585 0.271
Zn has 4 or 5 O at 1.90–2.19 Å; Ag has 2 or 5 O at 2.18–2.68 Å (uncounted ones from 2.62); As has 4 O at 1.68–1.73 Å.
By those neighbours, the Zn polyhedra share corners with one another and form sheets; the Ag polyhedra share corners with one another and form chains; no two As share an anion. All the bonds between cations and anions together form a three-dimensional network.

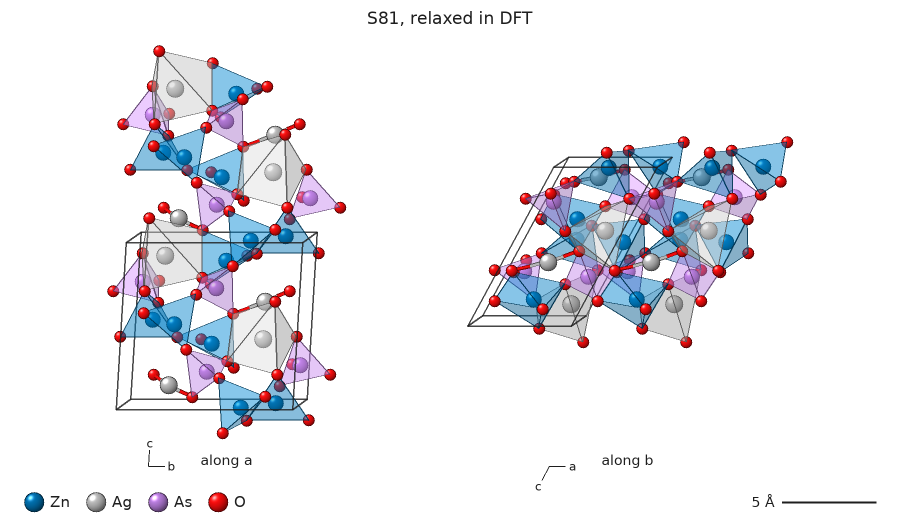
S81, relaxed in DFT, seen along a (left) and along b (right), with its conventional cell outlined. Polyhedra are drawn round Zn, Ag and As where four to nine neighbours enclose it.

Volume 14.01 Å³/atom. Energy +28.0 meV/atom above DFT's lowest, where the learned potential had +14.8 above its own lowest of these.
On the final k-mesh, 4×3×3, the largest force is 0.027 eV/Å.
The gap is 1.25 eV, and the smallest direct one 1.35 eV.
The valence top lies at C_2, and is 56% Ag d and 39% O p. Its inverse masses along x, y and z are 0.14, 0.42 and 0.34 per electron mass.
The conduction bottom lies at Γ, and is 30% O s, 18% Zn s, 16% Ag d, 14% O p and 11% As s. Its inverse masses along x, y and z are 2.85, 2.88 and 2.56 per electron mass.
The relaxation and the bands in r²SCAN+rVV10 took 7707 s on 16 CPU cores (Intel(R) Xeon(R) Processor).
In our DFT code, on that code's own k-mesh, r²SCAN without rVV10 gives a gap of 1.34 eV and the hybrid with 25.4% exact exchange 3.60 eV. That share is 1/ε∞, with ε∞ = 3.94 from r²SCAN's linear response for S1, since this one's own ε∞ wasn't calculated. Adding the shift gives 3.50 eV.
The bands nearest the valence top, in eV from it:
Γ: -0.90 -0.86 -0.73 -0.59 -0.50 -0.21 -0.08 -0.08 1.27 3.67 3.83 4.26 4.44 4.91 5.22 5.58
Z: -0.94 -0.81 -0.79 -0.72 -0.39 -0.29 -0.14 0.01 2.18 2.23 4.20 4.38 4.59 4.96 5.24 5.53
D: -0.80 -0.80 -0.74 -0.74 -0.30 -0.30 -0.11 -0.11 2.92 2.92 3.03 3.03 5.23 5.23 5.40 5.40
B: -0.82 -0.82 -0.73 -0.73 -0.28 -0.28 -0.10 -0.10 2.36 2.36 4.04 4.04 4.59 4.59 5.54 5.54
A: -0.98 -0.98 -0.72 -0.72 -0.32 -0.32 -0.10 -0.10 3.33 3.33 4.47 4.47 4.94 4.94 5.33 5.33
E: -0.93 -0.93 -0.75 -0.75 -0.33 -0.33 -0.12 -0.12 3.58 3.58 3.96 3.96 5.23 5.23 5.36 5.36
C_2: -1.03 -1.01 -0.81 -0.67 -0.45 -0.24 -0.14 0.03 3.50 3.83 4.04 4.41 4.50 4.73 5.03 5.19
Y_2: -1.00 -0.90 -0.81 -0.73 -0.35 -0.23 -0.09 -0.06 3.50 3.76 3.96 4.03 4.96 5.09 5.31 5.43
0.5 of the way from Γ to Z: -0.93 -0.86 -0.76 -0.64 -0.45 -0.24 -0.12 -0.02 1.55 3.00 4.10 4.43 4.48 4.95 5.17 5.57
0.5 of the way from Z to D: -0.91 -0.81 -0.79 -0.69 -0.35 -0.29 -0.13 -0.03 2.40 2.43 3.71 3.72 5.05 5.14 5.27 5.58
0.5 of the way from D to B: -0.81 -0.81 -0.74 -0.74 -0.29 -0.29 -0.10 -0.10 2.52 2.52 3.58 3.58 4.96 4.96 5.49 5.49
0.5 of the way from B to Γ: -0.88 -0.87 -0.75 -0.64 -0.43 -0.20 -0.09 -0.09 1.59 3.27 3.78 4.12 4.67 4.76 5.31 5.57
0.5 of the way from Γ to A: -0.95 -0.92 -0.82 -0.64 -0.44 -0.22 -0.09 -0.09 1.99 3.97 4.08 4.41 4.70 4.94 5.16 5.45
0.5 of the way from A to E: -0.95 -0.95 -0.74 -0.74 -0.33 -0.33 -0.11 -0.11 3.42 3.42 4.22 4.22 5.08 5.08 5.37 5.37
0.5 of the way from E to Z: -0.94 -0.91 -0.85 -0.71 -0.37 -0.31 -0.15 -0.04 2.71 2.72 4.30 4.56 4.79 5.05 5.23 5.47
0.5 of the way from Z to C_2: -0.95 -0.92 -0.77 -0.75 -0.39 -0.28 -0.16 0.02 2.80 2.83 4.13 4.15 4.84 5.22 5.24 5.50
0.5 of the way from C_2 to Y_2: -1.00 -0.94 -0.81 -0.70 -0.40 -0.25 -0.10 -0.01 3.50 3.79 4.00 4.14 4.76 4.92 5.15 5.33
0.5 of the way from Y_2 to Γ: -0.95 -0.87 -0.81 -0.68 -0.47 -0.21 -0.08 -0.06 2.14 3.74 4.10 4.36 4.71 4.81 5.34 5.50
The density of states per eV and atom, smeared by 0.1 eV, against the energy in eV from the valence top. An orbital's share counts only what lies in the atoms' spheres. Energies with no states are left out. Columns: total, O p, Zn d, As p, Ag d.
-7.4: 0.12 0.05 0.02 0.02 0.00
-7.2: 0.32 0.14 0.05 0.05 0.00
-7.0: 0.51 0.22 0.09 0.08 0.01
-6.8: 0.83 0.34 0.18 0.14 0.01
-6.6: 0.76 0.31 0.18 0.12 0.01
-6.4: 0.81 0.32 0.20 0.12 0.01
-6.2: 0.67 0.23 0.26 0.07 0.01
-6.0: 0.52 0.14 0.29 0.02 0.00
-5.8: 0.96 0.23 0.59 0.02 0.01
-5.6: 1.29 0.30 0.77 0.03 0.01
-5.4: 1.27 0.27 0.78 0.02 0.02
-5.2: 1.33 0.22 0.93 0.02 0.01
-5.0: 1.16 0.16 0.85 0.02 0.01
-4.8: 1.09 0.16 0.76 0.02 0.02
-4.6: 0.97 0.19 0.59 0.03 0.02
-4.4: 0.82 0.20 0.43 0.03 0.03
-4.2: 0.70 0.21 0.29 0.03 0.03
-4.0: 0.67 0.24 0.22 0.02 0.04
-3.8: 0.68 0.27 0.17 0.01 0.05
-3.6: 0.73 0.31 0.14 0.01 0.07
-3.4: 0.90 0.40 0.15 0.01 0.10
-3.2: 0.99 0.46 0.14 0.01 0.11
-3.0: 0.88 0.42 0.12 0.01 0.11
-2.8: 0.74 0.36 0.09 0.01 0.11
-2.6: 0.84 0.39 0.10 0.00 0.15
-2.4: 1.14 0.46 0.11 0.01 0.32
-2.2: 1.39 0.51 0.13 0.00 0.48
-2.0: 1.06 0.41 0.10 0.00 0.33
-1.8: 0.95 0.31 0.08 0.00 0.39
-1.6: 1.03 0.29 0.08 0.01 0.47
-1.4: 1.14 0.28 0.08 0.01 0.58
-1.2: 0.93 0.25 0.07 0.00 0.46
-1.0: 0.91 0.27 0.08 0.00 0.41
-0.8: 0.68 0.22 0.06 0.00 0.29
-0.6: 0.24 0.07 0.01 0.00 0.12
-0.4: 0.34 0.09 0.01 0.00 0.19
-0.2: 0.52 0.16 0.01 0.00 0.26
0.0: 0.34 0.12 0.01 0.00 0.16
0.2: 0.02 0.01 0.00 0.00 0.01
1.2: 0.01 0.00 0.00 0.00 0.00
1.6: 0.01 0.00 0.00 0.00 0.00
1.8: 0.03 0.00 0.00 0.00 0.00
2.0: 0.02 0.00 0.00 0.00 0.00
2.2: 0.05 0.01 0.00 0.00 0.00
2.4: 0.05 0.01 0.00 0.00 0.00
2.6: 0.05 0.01 0.00 0.00 0.00
2.8: 0.05 0.01 0.00 0.00 0.00
3.0: 0.06 0.01 0.00 0.00 0.00
3.2: 0.12 0.03 0.00 0.00 0.00
3.4: 0.12 0.03 0.00 0.00 0.00
3.6: 0.10 0.02 0.00 0.00 0.00
3.8: 0.14 0.04 0.00 0.00 0.00
4.0: 0.14 0.03 0.00 0.00 0.00
4.2: 0.16 0.04 0.00 0.00 0.00
4.4: 0.14 0.04 0.00 0.00 0.00
4.6: 0.14 0.04 0.00 0.00 0.00
4.8: 0.18 0.04 0.00 0.01 0.01
5.0: 0.23 0.06 0.00 0.01 0.01
5.2: 0.26 0.06 0.00 0.01 0.01
5.4: 0.33 0.07 0.00 0.01 0.01
5.6: 0.28 0.06 0.00 0.01 0.00
5.8: 0.25 0.05 0.00 0.01 0.00
6.0: 0.33 0.06 0.00 0.02 0.00
6.2: 0.31 0.06 0.00 0.02 0.00
6.4: 0.35 0.06 0.00 0.03 0.00
6.6: 0.35 0.07 0.00 0.03 0.00
6.8: 0.36 0.08 0.00 0.04 0.00
7.0: 0.35 0.08 0.00 0.04 0.00
7.2: 0.31 0.06 0.00 0.03 0.00
7.4: 0.31 0.06 0.00 0.03 0.00
7.6: 0.30 0.06 0.00 0.03 0.00
7.8: 0.40 0.08 0.01 0.03 0.00
8.0: 0.47 0.10 0.01 0.05 0.00
8.2: 0.51 0.11 0.01 0.05 0.00
8.4: 0.47 0.10 0.01 0.05 0.00
8.6: 0.50 0.11 0.01 0.05 0.00
8.8: 0.47 0.09 0.01 0.05 0.00
9.0: 0.42 0.08 0.01 0.05 0.00
9.2: 0.40 0.07 0.01 0.04 0.00
9.4: 0.43 0.08 0.01 0.04 0.00
9.6: 0.38 0.06 0.01 0.04 0.00
9.8: 0.40 0.06 0.01 0.03 0.00
10.0: 0.34 0.05 0.01 0.03 0.00

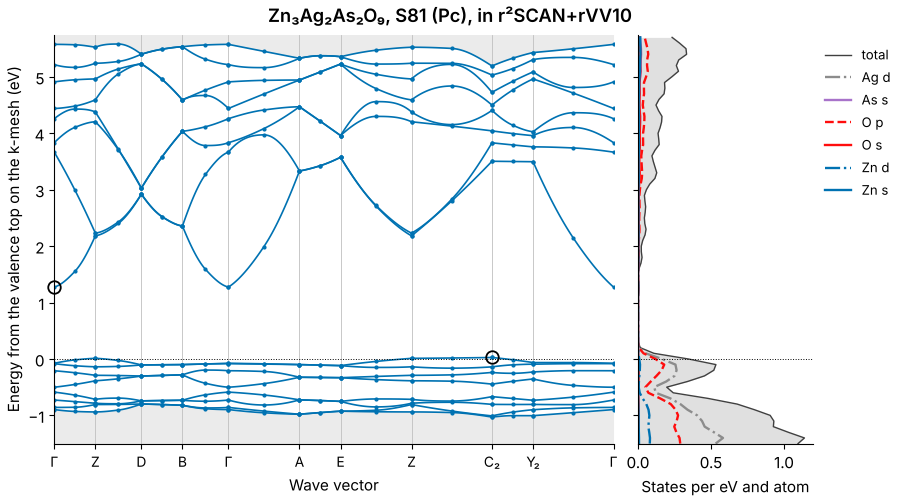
Bands and density of states of S81, in its cell of 32 atoms. The gap is 1.25 eV and indirect. The valence top lies at C₂ with most weight on Ag d, and the conduction bottom at Γ with most on O s. Dots are calculated levels and lines join them in order of energy; only 16 bands round the valence top were kept, and any others lie in the grey areas. Rings mark the band edges.

S82, an ordered state, has 32 atoms in the cell that was calculated.
Relaxed:
P1; a 5.243, b 8.821, c 10.099, α 90.1, β 103.9, γ 95.0
Zn 0.331 0.799 0.685
Zn 0.215 0.749 0.362
Zn 0.780 0.252 0.181
Zn 0.726 0.277 0.842
Zn 0.769 0.879 0.519
Zn 0.899 0.566 0.057
Ag 0.050 0.919 0.000
Ag 0.062 0.383 0.533
Ag 0.296 0.092 0.429
Ag 0.329 0.466 0.918
As 0.157 0.104 0.749
As 0.361 0.430 0.292
As 0.824 0.603 0.741
As 0.650 0.860 0.191
O 0.737 0.036 0.146
O 0.321 0.547 0.419
O 0.337 0.849 0.210
O 0.508 0.622 0.740
O 0.671 0.379 0.317
O 0.357 0.262 0.737
O 0.722 0.366 0.016
O 0.961 0.072 0.589
O 0.405 0.878 0.518
O 0.022 0.655 0.896
O 0.705 0.739 0.075
O 0.944 0.712 0.626
O 0.973 0.127 0.863
O 0.157 0.268 0.291
O 0.260 0.522 0.146
O 0.336 0.959 0.813
O 0.858 0.419 0.711
O 0.851 0.814 0.346
Zn has 4 O at 1.90–2.05 Å; Ag has 2 to 6 O at 2.14–2.81 Å (uncounted ones from 2.65); As has 4 O at 1.67–1.73 Å.
By those neighbours, the Zn polyhedra share corners with one another and form isolated groups and chains; the Ag polyhedra share corners with one another and form isolated groups; no two As share an anion. All the bonds between cations and anions together form a three-dimensional network.
Volume 14.11 Å³/atom. Energy +30.0 meV/atom above DFT's lowest, where the learned potential had +14.8 above its own lowest of these.
On the final k-mesh, 5×3×3, the largest force is 0.040 eV/Å.
The gap is 1.18 eV, and direct to within 0.005 eV.
The valence top lies at Γ, and is 60% Ag d and 34% O p. Its inverse masses along x, y and z are 0.27, 0.01 and 0.01 per electron mass.
The conduction bottom lies at Γ, and is 33% O s, 24% Zn s, 12% O p, 11% Ag d and 10% As s. Its inverse masses along x, y and z are 2.92, 3.02 and 2.83 per electron mass.
The relaxation and the bands in r²SCAN+rVV10 took 5299 s on 16 CPU cores (AMD EPYC).
In our DFT code, on that code's own k-mesh, r²SCAN without rVV10 gives a gap of 1.26 eV and the hybrid with 25.4% exact exchange 3.57 eV. That share is 1/ε∞, with ε∞ = 3.94 from r²SCAN's linear response for S1, since this one's own ε∞ wasn't calculated. Adding the shift gives 3.49 eV.

S90, an ordered state, has 64 atoms in the cell that was calculated.
Relaxed:
P1; a 5.523, b 12.797, c 12.811, α 95.9, β 94.3, γ 94.0
Zn 0.749 0.804 0.339
Zn 0.235 0.077 0.558
Zn 0.670 0.562 0.428
Zn 0.159 0.173 0.317
Zn 0.131 0.141 0.845
Zn 0.630 0.091 0.393
Zn 0.736 0.305 0.832
Zn 0.236 0.580 0.057
Zn 0.662 0.064 0.929
Zn 0.155 0.676 0.816
Zn 0.144 0.640 0.342
Zn 0.631 0.593 0.893
Ag 0.454 0.321 0.567
Ag 0.549 0.897 0.691
Ag 0.077 0.758 0.582
Ag 0.043 0.939 0.151
Ag 0.455 0.824 0.069
Ag 0.548 0.396 0.193
Ag 0.959 0.311 0.076
Ag 0.042 0.445 0.651
As 0.604 0.122 0.164
As 0.791 0.144 0.635
As 0.107 0.912 0.876
As 0.300 0.881 0.399
As 0.609 0.631 0.661
As 0.790 0.644 0.135
As 0.112 0.411 0.375
As 0.289 0.383 0.895
O 0.873 0.123 0.511
O 0.344 0.147 0.441
O 0.828 0.953 0.847
O 0.309 0.023 0.885
O 0.865 0.687 0.406
O 0.386 0.756 0.380
O 0.808 0.130 0.274
O 0.327 0.092 0.205
O 0.246 0.919 0.525
O 0.057 0.110 0.693
O 0.746 0.273 0.672
O 0.565 0.938 0.363
O 0.117 0.361 0.491
O 0.658 0.745 0.610
O 0.186 0.824 0.780
O 0.541 0.072 0.661
O 0.681 0.024 0.076
O 0.051 0.902 0.322
O 0.871 0.626 0.011
O 0.340 0.646 0.938
O 0.835 0.453 0.344
O 0.320 0.520 0.380
O 0.846 0.189 0.903
O 0.372 0.259 0.874
O 0.801 0.631 0.774
O 0.315 0.612 0.691
O 0.244 0.420 0.024
O 0.057 0.608 0.191
O 0.742 0.772 0.176
O 0.553 0.441 0.859
O 0.114 0.857 0.990
O 0.610 0.236 0.110
O 0.185 0.320 0.278
O 0.541 0.570 0.158
O 0.680 0.528 0.576
O 0.038 0.408 0.823
Zn has 4 or 5 O at 1.89–2.19 Å; Ag has 2 to 5 O at 2.16–2.79 Å (uncounted ones from 2.62); As has 4 O at 1.67–1.73 Å.
By those neighbours, the Zn polyhedra share corners with one another and form sheets; the Ag polyhedra share corners and edges with one another and form chains; no two As share an anion. All the bonds between cations and anions together form a three-dimensional network.
Volume 13.99 Å³/atom. Energy +29.1 meV/atom above DFT's lowest, where the learned potential had +15.3 above its own lowest of these.
On the final k-mesh, 4×2×2, the largest force is 0.041 eV/Å.
The gap is 1.19 eV, and the smallest direct one 1.30 eV.
The valence top lies at k = (0.500, 0.000, 0.000) in the calculated cell's axes, and is 60% Ag d and 36% O p. Its inverse masses along x, y and z are 0.15, 0.35 and 0.30 per electron mass.
The conduction bottom lies at k = (0.000, 0.000, 0.000) in the calculated cell's axes, and is 31% O s, 18% Zn s, 14% O p, 14% Ag d and 11% As s. Its inverse masses along x, y and z are 2.93, 2.88 and 2.71 per electron mass.
The relaxation and the bands in r²SCAN+rVV10 took 10787 s on 16 CPU cores (AMD EPYC).
In our DFT code, on that code's own k-mesh, r²SCAN without rVV10 gives a gap of 1.29 eV and the hybrid with 25.4% exact exchange 3.56 eV. That share is 1/ε∞, with ε∞ = 3.94 from r²SCAN's linear response for S1, since this one's own ε∞ wasn't calculated. Adding the shift gives 3.46 eV.
